# The electronic structure of Cs5K5Rb6Tl5Au6Cl18F9, state by state

The nominal charges in Cs5K5Rb6Tl5Au6Cl18F9 are Cs +1, K +1, Rb +1, Tl +1, Au +1, Cl -1 and F -1. A search with a learned interatomic potential found its low states, of which a few were chosen to stand for the rest. The states were relaxed in DFT (VASP 6.6.1, r²SCAN+rVV10, PAW, a cutoff of 600 eV, no spin-orbit coupling and no U), keeping their symmetry. They were picked by the potential's energies, as the lowest states of the close polymorphs and of some unlike ones, with samples of the orderings, so some low states are left out. The relaxations used a coarser k-mesh than the final energies and bands. A structure is given by its space group, its conventional cell in Å and degrees, and one atom of each site, with its Wyckoff position and fractional coordinates. Wave vectors and meshes refer to the primitive cell that was calculated, which isn't always the one printed. An atom's neighbours are those within 1.2 times the distance of its nearest, with each distance scaled by the two atoms' covalent radii, and any within the sum of those radii.

F1-1, one ordering of polymorph F1, has 54 atoms in the cell that was calculated.
Its relaxation, from the learned potential's structure, with the volume in Å³/atom, the pressure in GPa, the largest force in eV/Å and the energy in meV/atom above the last step's:
29.104 +0.22 0.275 +1.15
28.525 +0.54 0.275 +1.28
28.839 +0.05 0.029 0.00
Relaxed:
P1; a 11.611, b 12.469, c 12.934, α 115.9, β 110.0, γ 90.1
Cs 0.499 0.985 0.603
Cs 0.757 0.296 0.123
Cs 0.013 0.239 0.424
Cs 0.192 0.145 0.740
Cs 0.671 0.895 0.874
K 0.344 0.905 0.919
K 0.438 0.280 0.161
K 0.398 0.635 0.328
K 0.632 0.052 0.267
K 0.425 0.602 0.581
Rb 0.815 0.733 0.423
Rb 0.134 0.878 0.163
Rb 0.173 0.584 0.676
Rb 0.054 0.522 0.016
Rb 0.373 0.280 0.446
Rb 0.681 0.459 0.485
Tl 0.669 0.428 0.803
Tl 0.555 0.688 0.969
Tl 0.125 0.454 0.300
Tl 0.131 0.790 0.412
Tl 0.052 0.094 0.024
Au 0.856 0.070 0.671
Au 0.460 0.444 0.959
Au 0.848 0.774 0.158
Au 0.967 0.772 0.797
Au 0.411 0.762 0.141
Au 0.830 0.292 0.642
Cl 0.650 0.741 0.577
Cl 0.804 0.135 0.842
Cl 0.226 0.047 0.456
Cl 0.368 0.377 0.748
Cl 0.238 0.683 0.963
Cl 0.848 0.585 0.146
Cl 0.867 0.964 0.175
Cl 0.931 0.505 0.426
Cl 0.555 0.507 0.168
Cl 0.066 0.856 0.717
Cl 0.474 0.107 0.898
Cl 0.903 0.011 0.497
Cl 0.168 0.292 0.021
Cl 0.878 0.683 0.879
Cl 0.571 0.849 0.330
Cl 0.626 0.192 0.536
Cl 0.325 0.065 0.169
Cl 0.031 0.391 0.731
F 0.018 0.247 0.204
F 0.569 0.472 0.645
F 0.560 0.897 0.045
F 0.217 0.431 0.483
F 0.658 0.255 0.276
F 0.417 0.712 0.796
F 0.193 0.707 0.238
F 0.418 0.443 0.362
F 0.331 0.761 0.512
Cs has 7 Cl/F at 2.81–3.74 Å; K has 6 Cl/F at 2.48–3.38 Å; Rb has 6 or 7 Cl/F at 2.62–3.76 Å; Tl has 2 to 4 Cl/F at 2.27–3.32 Å (uncounted ones from 3.24); Au has 2 Cl at 2.27–2.30 Å.
By those neighbours, the Cs polyhedra share corners, edges and faces with one another and form chains; the K polyhedra share corners, edges and faces with one another and form sheets; the Rb polyhedra share corners, edges and faces with one another and form a three-dimensional network; the Tl polyhedra share corners with one another and form isolated groups; no two Au share an anion. All the bonds between cations and anions together form a three-dimensional network.

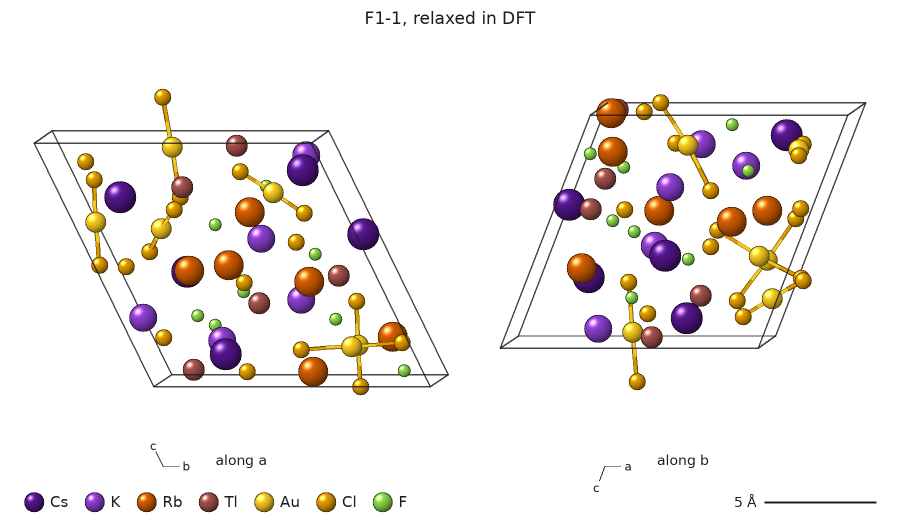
F1-1, relaxed in DFT, seen along a (left) and along b (right), with its conventional cell outlined. The bonds of Cs, K, Rb and Tl are left out.

Volume 28.84 Å³/atom. Energy 0.0 meV/atom above DFT's lowest, where the learned potential had 0.0 above its own lowest of these.
On the final k-mesh, 2×2×2, the largest force is 0.034 eV/Å.
The gap is 3.36 eV, and the smallest direct one 3.41 eV.
The valence top lies at k = (0.000, 0.000, 0.500) in the calculated cell's axes, and is 34% Tl s, 26% Au d, 21% F p, 11% Cl p and 4% Au s. Its inverse masses along x, y and z are 0.20, 0.23 and 0.15 per electron mass.
The conduction bottom lies at k = (0.500, 0.500, 0.500) in the calculated cell's axes, and is 30% Tl p, 26% Au d, 16% Cl p, 7% Au s and 7% Au p. Its inverse masses along x, y and z are 0.35, 0.15 and 0.10 per electron mass.
The relaxation and the bands in r²SCAN+rVV10 took 21670 s on 16 CPU cores (AMD EPYC).
In our DFT code, on that code's own k-mesh, r²SCAN without rVV10 gives a gap of 3.39 eV and the hybrid with 34.8% exact exchange 5.53 eV. That share is 1/ε∞, with ε∞ = 2.87 from r²SCAN's linear response for this state. Adding the shift gives 5.50 eV.
The density of states per eV and atom, smeared by 0.1 eV, against the energy in eV from the valence top. An orbital's share counts only what lies in the atoms' spheres. Energies with no states are left out. Columns: total, F p, Cl p, Cs p, Cs d, Au d, Tl s, Tl p.
-7.2: 0.12 0.00 0.00 0.09 0.00 0.00 0.00 0.00
-7.0: 0.50 0.00 0.00 0.41 0.00 0.00 0.00 0.00
-6.8: 1.06 0.01 0.01 0.87 0.00 0.00 0.00 0.00
-6.6: 0.94 0.01 0.01 0.78 0.00 0.00 0.00 0.00
-6.4: 0.16 0.00 0.00 0.13 0.00 0.00 0.00 0.00
-5.6: 0.06 0.00 0.01 0.00 0.00 0.01 0.00 0.00
-5.4: 0.43 0.00 0.09 0.01 0.00 0.11 0.01 0.00
-5.2: 0.51 0.00 0.11 0.01 0.00 0.14 0.01 0.00
-5.0: 0.25 0.01 0.04 0.01 0.00 0.05 0.04 0.00
-4.8: 0.08 0.01 0.00 0.00 0.00 0.01 0.02 0.00
-4.6: 0.31 0.06 0.01 0.00 0.00 0.02 0.10 0.00
-4.4: 0.20 0.04 0.01 0.00 0.00 0.01 0.07 0.00
-4.2: 0.16 0.04 0.01 0.00 0.00 0.00 0.05 0.00
-4.0: 0.10 0.01 0.01 0.00 0.00 0.03 0.01 0.00
-3.8: 0.59 0.01 0.09 0.00 0.00 0.26 0.00 0.00
-3.6: 0.87 0.01 0.14 0.01 0.00 0.38 0.00 0.00
-3.4: 0.62 0.01 0.10 0.00 0.00 0.27 0.00 0.00
-3.2: 0.26 0.01 0.07 0.00 0.00 0.05 0.00 0.00
-3.0: 0.73 0.02 0.23 0.00 0.00 0.06 0.00 0.00
-2.8: 0.57 0.05 0.15 0.00 0.00 0.06 0.00 0.00
-2.6: 1.00 0.26 0.18 0.01 0.00 0.10 0.00 0.01
-2.4: 1.30 0.40 0.20 0.01 0.00 0.15 0.00 0.01
-2.2: 1.66 0.64 0.18 0.01 0.00 0.26 0.01 0.01
-2.0: 1.63 0.53 0.13 0.01 0.00 0.50 0.00 0.00
-1.8: 1.49 0.40 0.10 0.01 0.00 0.61 0.01 0.00
-1.6: 1.12 0.30 0.12 0.00 0.00 0.29 0.01 0.00
-1.4: 1.39 0.46 0.20 0.01 0.00 0.16 0.01 0.00
-1.2: 1.28 0.27 0.29 0.01 0.00 0.10 0.01 0.00
-1.0: 1.44 0.07 0.42 0.02 0.00 0.21 0.01 0.00
-0.8: 1.46 0.04 0.37 0.01 0.00 0.42 0.01 0.00
-0.6: 1.01 0.03 0.24 0.00 0.00 0.33 0.03 0.00
-0.4: 0.41 0.04 0.08 0.00 0.00 0.07 0.06 0.00
-0.2: 0.38 0.03 0.05 0.00 0.00 0.10 0.06 0.00
0.0: 0.18 0.02 0.02 0.00 0.00 0.04 0.04 0.00
0.2: 0.01 0.00 0.00 0.00 0.00 0.00 0.00 0.00
3.2: 0.02 0.00 0.00 0.00 0.00 0.00 0.00 0.00
3.4: 0.18 0.00 0.01 0.00 0.00 0.02 0.00 0.02
3.6: 0.16 0.00 0.02 0.00 0.00 0.02 0.00 0.02
3.8: 0.12 0.00 0.01 0.00 0.00 0.01 0.00 0.01
4.0: 0.25 0.00 0.03 0.00 0.00 0.03 0.00 0.01
4.2: 0.25 0.00 0.03 0.00 0.00 0.03 0.00 0.01
4.4: 0.30 0.00 0.02 0.00 0.00 0.02 0.00 0.03
4.6: 0.41 0.01 0.02 0.00 0.00 0.01 0.00 0.05
4.8: 0.35 0.01 0.02 0.00 0.00 0.01 0.00 0.04
5.0: 0.36 0.01 0.02 0.00 0.00 0.01 0.00 0.04
5.2: 0.37 0.01 0.02 0.00 0.01 0.01 0.00 0.04
5.4: 0.31 0.01 0.01 0.00 0.01 0.00 0.00 0.04
5.6: 0.30 0.01 0.01 0.00 0.01 0.00 0.00 0.03
5.8: 0.31 0.01 0.01 0.00 0.01 0.00 0.00 0.03
6.0: 0.46 0.01 0.02 0.00 0.02 0.00 0.01 0.04
6.2: 0.40 0.01 0.01 0.00 0.02 0.00 0.00 0.03
6.4: 0.36 0.01 0.01 0.00 0.03 0.00 0.00 0.02
6.6: 0.38 0.01 0.01 0.00 0.04 0.00 0.00 0.02
6.8: 0.43 0.01 0.01 0.00 0.04 0.00 0.00 0.02
7.0: 0.55 0.01 0.01 0.00 0.05 0.00 0.00 0.02
7.2: 0.56 0.01 0.01 0.00 0.05 0.00 0.00 0.02
7.4: 0.63 0.01 0.02 0.00 0.06 0.00 0.00 0.02
7.6: 0.61 0.01 0.02 0.00 0.06 0.00 0.00 0.02
7.8: 0.63 0.01 0.02 0.00 0.07 0.00 0.00 0.02
8.0: 0.65 0.01 0.02 0.00 0.07 0.00 0.00 0.02
8.2: 0.74 0.01 0.02 0.00 0.08 0.01 0.00 0.02

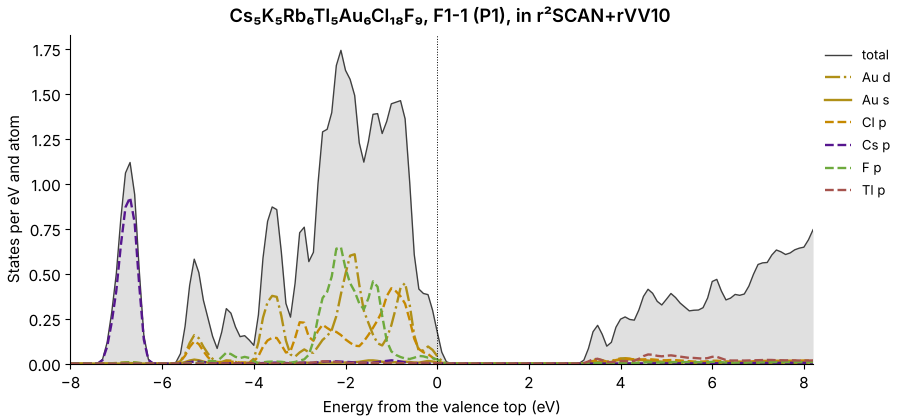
Density of states of F1-1, smeared by 0.1 eV. The gap on the k-mesh is 3.36 eV. The valence top has most weight on Tl s, and the conduction bottom on Tl p. No bands along a path were calculated for this cell of 54 atoms.

F1-1242, an ordering of polymorph F1, has 54 atoms in the cell that was calculated.
Relaxed:
P1; a 11.593, b 12.660, c 13.034, α 62.7, β 69.8, γ 89.7
Cs 0.504 0.029 0.603
Cs 0.875 0.547 0.283
Cs 0.988 0.764 0.406
Cs 0.339 0.944 0.284
Cs 0.315 0.098 0.878
Rb 0.179 0.263 0.433
Rb 0.249 0.694 0.132
K 0.830 0.118 0.193
K 0.657 0.097 0.918
Rb 0.798 0.834 0.742
Rb 0.953 0.908 0.003
Rb 0.561 0.720 0.161
Rb 0.950 0.468 0.995
K 0.600 0.373 0.323
K 0.622 0.705 0.452
K 0.575 0.399 0.583
Tl 0.343 0.574 0.805
Tl 0.446 0.312 0.961
Tl 0.832 0.425 0.672
Tl 0.869 0.201 0.416
Tl 0.290 0.539 0.510
Au 0.143 0.919 0.678
Au 0.540 0.544 0.969
Au 0.129 0.241 0.152
Au 0.035 0.238 0.785
Au 0.584 0.240 0.145
Au 0.195 0.713 0.630
Cl 0.351 0.272 0.573
Cl 0.210 0.856 0.840
Cl 0.766 0.948 0.468
Cl 0.645 0.607 0.760
Cl 0.759 0.301 0.969
Cl 0.142 0.424 0.147
Cl 0.101 0.058 0.160
Cl 0.075 0.489 0.436
Cl 0.430 0.487 0.175
Cl 0.935 0.128 0.730
Cl 0.531 0.897 0.892
Cl 0.078 0.982 0.515
Cl 0.823 0.684 0.006
Cl 0.135 0.336 0.850
Cl 0.427 0.162 0.337
Cl 0.399 0.812 0.550
Cl 0.685 0.934 0.176
Cl 0.992 0.624 0.704
F 0.035 0.774 0.175
F 0.440 0.534 0.645
F 0.434 0.104 0.032
F 0.776 0.570 0.504
F 0.324 0.719 0.297
F 0.595 0.296 0.793
F 0.811 0.298 0.236
F 0.606 0.560 0.358
F 0.678 0.256 0.500
Cs has 6 or 7 Cl/F at 2.74–3.72 Å (uncounted ones from 3.58); K has 5 or 6 Cl/F at 2.51–3.27 Å; Rb has 5 to 7 Cl/F at 2.60–3.60 Å; Tl has 2 to 6 Cl/F at 2.29–3.69 Å (uncounted ones from 3.45); Au has 2 Cl at 2.27–2.32 Å.
By those neighbours, the Cs polyhedra share corners, edges and faces with one another and form sheets; the K polyhedra share corners, edges and faces with one another and form sheets; the Rb polyhedra share corners, edges and faces with one another and form sheets; the Tl polyhedra share corners with one another and form isolated groups and chains; no two Au share an anion. All the bonds between cations and anions together form a three-dimensional network.
Volume 29.03 Å³/atom. Energy +11.8 meV/atom above DFT's lowest, where the learned potential had +11.7 above its own lowest of these.
On the final k-mesh, 2×2×2, the largest force is 0.017 eV/Å.
The gap is 3.12 eV, and direct.
The valence top lies at k = (0.500, 0.500, 0.000) in the calculated cell's axes, and is 36% Au d, 25% Tl s, 21% Cl p, 11% F p and 5% Au s. Its inverse masses along x, y and z are 0.16, 0.58 and 0.04 per electron mass.
The conduction bottom lies at k = (0.500, 0.500, 0.000) in the calculated cell's axes, and is 31% Tl p, 24% Au d, 17% Cl p, 8% Au p and 7% Au s. Its inverse masses along x, y and z are 0.36, 0.09 and 0.02 per electron mass.
The relaxation and the bands in r²SCAN+rVV10 took 34833 s on 16 CPU cores (Intel(R) Xeon(R) Processor), not counting earlier runs of it.
In our DFT code, on that code's own k-mesh, r²SCAN without rVV10 gives a gap of 3.14 eV and the hybrid with 34.8% exact exchange 5.32 eV. That share is 1/ε∞, with ε∞ = 2.87 from r²SCAN's linear response for F1-1, since this one's own ε∞ wasn't calculated. Adding the shift gives 5.29 eV.

F1-1515, an ordering of polymorph F1, has 54 atoms in the cell that was calculated.
Relaxed:
P1; a 11.818, b 12.631, c 12.905, α 61.9, β 70.4, γ 89.3
Cs 0.252 0.720 0.111
Cs 0.799 0.821 0.747
Cs 0.928 0.922 0.002
Cs 0.634 0.381 0.301
Cs 0.311 0.105 0.881
Rb 0.208 0.272 0.416
Rb 0.519 0.043 0.605
Rb 0.884 0.576 0.287
Rb 0.992 0.793 0.394
K 0.879 0.187 0.428
K 0.622 0.106 0.921
K 0.569 0.708 0.161
Rb 0.953 0.453 0.982
K 0.626 0.719 0.453
K 0.297 0.531 0.505
Rb 0.596 0.402 0.594
Tl 0.347 0.531 0.807
Tl 0.827 0.095 0.193
Tl 0.395 0.259 0.050
Tl 0.873 0.458 0.653
Tl 0.357 0.901 0.306
Au 0.141 0.949 0.651
Au 0.529 0.533 0.960
Au 0.119 0.250 0.158
Au 0.021 0.242 0.756
Au 0.589 0.212 0.158
Au 0.220 0.734 0.635
Cl 0.368 0.276 0.566
Cl 0.204 0.898 0.816
Cl 0.758 0.941 0.466
Cl 0.636 0.586 0.754
Cl 0.742 0.301 0.961
Cl 0.107 0.425 0.172
Cl 0.106 0.070 0.157
Cl 0.081 0.497 0.430
Cl 0.425 0.491 0.164
Cl 0.904 0.144 0.705
Cl 0.539 0.900 0.888
Cl 0.076 0.006 0.487
Cl 0.824 0.656 0.029
Cl 0.130 0.334 0.817
Cl 0.440 0.126 0.356
Cl 0.413 0.804 0.605
Cl 0.633 0.924 0.186
Cl 0.030 0.648 0.671
F 0.024 0.793 0.181
F 0.434 0.549 0.611
F 0.404 0.053 0.084
F 0.804 0.603 0.494
F 0.356 0.720 0.283
F 0.493 0.278 0.848
F 0.837 0.268 0.224
F 0.639 0.584 0.346
F 0.688 0.241 0.522
Cs has 5 or 7 Cl/F at 2.72–4.00 Å; K has 4 to 7 Cl/F at 2.43–3.47 Å (uncounted ones from 3.47); Rb has 6 or 7 Cl/F at 2.65–3.67 Å (uncounted ones from 3.73); Tl has 2 to 5 Cl/F at 2.28–3.42 Å (uncounted ones from 3.51); Au has 2 Cl at 2.28–2.30 Å.
By those neighbours, the Cs polyhedra share corners and edges with one another and form sheets; the K polyhedra share corners and edges with one another and form isolated groups; the Rb polyhedra share corners and edges with one another and form a three-dimensional network; the Tl polyhedra share corners with one another and form isolated groups; no two Au share an anion. All the bonds between cations and anions together form a three-dimensional network.
Volume 29.17 Å³/atom. Energy +16.4 meV/atom above DFT's lowest, where the learned potential had +16.3 above its own lowest of these.
On the final k-mesh, 2×2×2, the largest force is 0.055 eV/Å.
The gap is 3.20 eV, and direct.
The valence top lies at k = (0.500, 0.000, 0.000) in the calculated cell's axes, and is 33% Tl s, 29% Au d, 16% F p, 13% Cl p and 4% Au s. Its inverse masses along x, y and z are 0.15, 0.16 and 0.29 per electron mass.
The conduction bottom lies at k = (0.500, 0.000, 0.000) in the calculated cell's axes, and is 26% Au d, 25% Tl p, 18% Cl p, 9% Au p and 7% Au s. Its inverse masses along x, y and z are 0.38, 0.06 and 0.10 per electron mass.
The relaxation and the bands in r²SCAN+rVV10 took 14904 s on 16 CPU cores (AMD EPYC), not counting earlier runs of it.
In our DFT code, on that code's own k-mesh, r²SCAN without rVV10 gives a gap of 3.22 eV and the hybrid with 34.8% exact exchange 5.31 eV. That share is 1/ε∞, with ε∞ = 2.87 from r²SCAN's linear response for F1-1, since this one's own ε∞ wasn't calculated. Adding the shift gives 5.29 eV.

F1-176, an ordering of polymorph F1, has 54 atoms in the cell that was calculated.
Its relaxation, from the learned potential's structure, with the volume in Å³/atom, the pressure in GPa, the largest force in eV/Å and the energy in meV/atom above the last step's:
29.287 +0.38 0.476 +11.18
28.705 +0.67 0.479 +10.71
28.661 +0.45 0.296 +4.60
28.665 +0.24 0.140 +1.24
28.709 +0.04 0.075 +0.18
28.770 +0.02 0.113 +0.14
28.748 +0.01 0.016 0.00
Relaxed:
P1; a 11.528, b 12.563, c 12.951, α 115.9, β 110.6, γ 90.2
Cs 0.487 0.979 0.603
Cs 0.762 0.303 0.116
Cs 0.002 0.242 0.408
Cs 0.046 0.515 0.009
Cs 0.701 0.467 0.498
Rb 0.814 0.740 0.433
Rb 0.144 0.885 0.174
Rb 0.175 0.583 0.670
K 0.344 0.910 0.925
Rb 0.197 0.152 0.736
K 0.447 0.277 0.164
K 0.400 0.636 0.333
Rb 0.650 0.053 0.280
K 0.376 0.282 0.450
K 0.427 0.598 0.583
Rb 0.655 0.894 0.873
Tl 0.658 0.422 0.806
Tl 0.552 0.688 0.965
Tl 0.149 0.444 0.294
Tl 0.125 0.786 0.412
Tl 0.056 0.085 0.019
Au 0.859 0.065 0.674
Au 0.458 0.451 0.973
Au 0.846 0.789 0.152
Au 0.960 0.773 0.790
Au 0.408 0.759 0.139
Au 0.822 0.281 0.639
Cl 0.649 0.752 0.590
Cl 0.798 0.116 0.838
Cl 0.223 0.062 0.465
Cl 0.362 0.385 0.762
Cl 0.233 0.691 0.958
Cl 0.837 0.609 0.153
Cl 0.871 0.971 0.153
Cl 0.946 0.518 0.414
Cl 0.560 0.509 0.181
Cl 0.069 0.855 0.715
Cl 0.469 0.106 0.895
Cl 0.914 0.015 0.506
Cl 0.176 0.274 0.003
Cl 0.859 0.684 0.864
Cl 0.564 0.842 0.333
Cl 0.614 0.187 0.549
Cl 0.336 0.073 0.185
Cl 0.023 0.379 0.712
F 0.022 0.244 0.192
F 0.557 0.459 0.643
F 0.564 0.896 0.043
F 0.222 0.421 0.479
F 0.680 0.260 0.277
F 0.417 0.720 0.795
F 0.197 0.712 0.244
F 0.410 0.436 0.360
F 0.324 0.749 0.511
Cs has 5 to 7 Cl/F at 2.81–3.85 Å (uncounted ones from 3.55); K has 6 Cl/F at 2.49–3.38 Å; Rb has 5 to 7 Cl/F at 2.62–3.62 Å; Tl has 2 to 4 Cl/F at 2.27–3.34 Å; Au has 2 Cl at 2.27–2.30 Å.
By those neighbours, the Cs polyhedra share corners and edges with one another and form a three-dimensional network; the K polyhedra share corners, edges and faces with one another and form chains; the Rb polyhedra share corners and edges with one another and form a three-dimensional network; the Tl polyhedra share corners with one another and form isolated groups; no two Au share an anion. All the bonds between cations and anions together form a three-dimensional network.

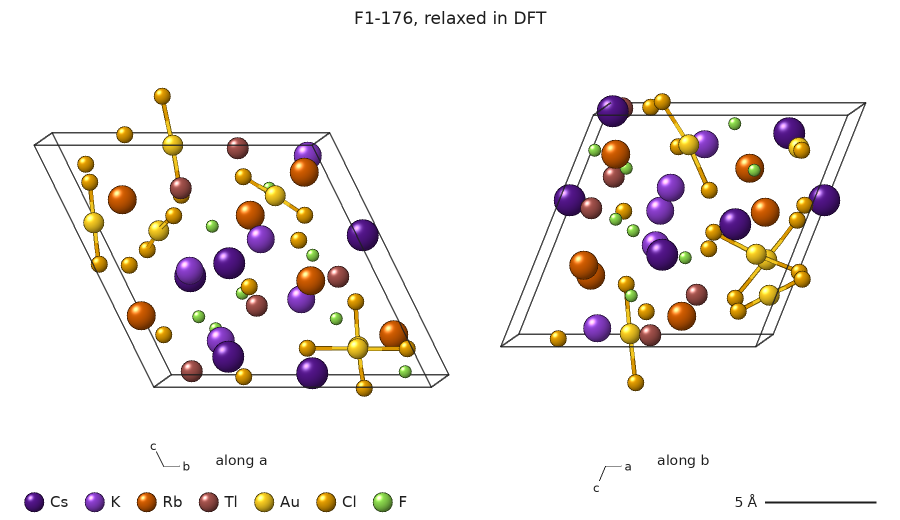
F1-176, relaxed in DFT, seen along a (left) and along b (right), with its conventional cell outlined. The bonds of Cs, K, Rb and Tl are left out.

Volume 28.75 Å³/atom. Energy +1.2 meV/atom above DFT's lowest, where the learned potential had +2.1 above its own lowest of these.
On the final k-mesh, 2×2×2, the largest force is 0.020 eV/Å.
The gap is 3.35 eV, and the smallest direct one 3.37 eV.
The valence top lies at k = (0.000, 0.000, 0.500) in the calculated cell's axes, and is 34% Tl s, 25% Au d, 20% F p, 14% Cl p and 4% Au s. Its inverse masses along x, y and z are 0.04, 0.19 and 0.17 per electron mass.
The conduction bottom lies at k = (0.500, 0.500, 0.500) in the calculated cell's axes, and is 28% Tl p, 27% Au d, 17% Cl p, 7% Au s and 6% Au p. Its inverse masses along x, y and z are 0.53, 0.08 and 0.13 per electron mass.
The relaxation and the bands in r²SCAN+rVV10 took 35462 s on 16 CPU cores (AMD EPYC).
In our DFT code, on that code's own k-mesh, r²SCAN without rVV10 gives a gap of 3.38 eV and the hybrid with 34.8% exact exchange 5.55 eV. That share is 1/ε∞, with ε∞ = 2.87 from r²SCAN's linear response for F1-1, since this one's own ε∞ wasn't calculated. Adding the shift gives 5.52 eV.
The bands nearest the valence top, in eV from it:
Γ: -0.58 -0.53 -0.47 -0.31 -0.27 -0.18 -0.12 -0.03 3.46 3.68 3.89 4.09 4.16 4.41 4.50 4.54
X: -0.56 -0.53 -0.48 -0.34 -0.26 -0.14 -0.13 -0.02 3.35 3.53 3.90 4.19 4.22 4.39 4.51 4.61
Y: -0.60 -0.51 -0.48 -0.34 -0.33 -0.16 -0.12 -0.01 3.48 3.66 3.94 4.02 4.21 4.38 4.57 4.60
Z: -0.59 -0.52 -0.49 -0.36 -0.34 -0.17 -0.11 0.00 3.49 3.66 3.94 4.00 4.13 4.46 4.55 4.60
R_2: -0.58 -0.52 -0.47 -0.30 -0.25 -0.16 -0.08 -0.06 3.35 3.52 4.02 4.17 4.19 4.42 4.53 4.61
T_2: -0.59 -0.52 -0.49 -0.33 -0.27 -0.17 -0.11 -0.05 3.45 3.65 3.99 4.05 4.16 4.48 4.57 4.57
U_2: -0.59 -0.51 -0.48 -0.33 -0.26 -0.15 -0.07 -0.04 3.37 3.52 3.94 4.14 4.19 4.38 4.50 4.63
V_2: -0.58 -0.51 -0.48 -0.35 -0.27 -0.14 -0.10 -0.06 3.36 3.56 3.96 4.11 4.26 4.41 4.54 4.59
0.2 of the way from Γ to X: -0.57 -0.53 -0.47 -0.32 -0.27 -0.17 -0.12 -0.03 3.45 3.67 3.90 4.09 4.17 4.40 4.51 4.53
0.4 of the way from Γ to X: -0.57 -0.53 -0.48 -0.33 -0.26 -0.16 -0.12 -0.03 3.42 3.63 3.90 4.11 4.20 4.40 4.51 4.55
0.6 of the way from Γ to X: -0.57 -0.53 -0.48 -0.34 -0.26 -0.15 -0.12 -0.03 3.39 3.58 3.90 4.14 4.22 4.40 4.50 4.58
0.8 of the way from Γ to X: -0.56 -0.53 -0.48 -0.34 -0.26 -0.15 -0.12 -0.02 3.36 3.55 3.90 4.17 4.22 4.39 4.50 4.60
0.2 of the way from Y to Γ: -0.60 -0.52 -0.48 -0.34 -0.32 -0.16 -0.12 -0.01 3.48 3.66 3.94 4.03 4.21 4.38 4.56 4.60
0.4 of the way from Y to Γ: -0.59 -0.52 -0.47 -0.33 -0.31 -0.17 -0.12 -0.01 3.48 3.67 3.92 4.04 4.19 4.38 4.56 4.60
0.6 of the way from Y to Γ: -0.59 -0.53 -0.47 -0.32 -0.29 -0.17 -0.12 -0.02 3.47 3.67 3.91 4.07 4.17 4.39 4.54 4.58
0.8 of the way from Y to Γ: -0.58 -0.53 -0.47 -0.31 -0.28 -0.18 -0.12 -0.03 3.47 3.68 3.90 4.09 4.16 4.40 4.51 4.55
0.2 of the way from Γ to Z: -0.58 -0.53 -0.48 -0.32 -0.28 -0.18 -0.12 -0.03 3.47 3.68 3.90 4.08 4.16 4.41 4.51 4.54
0.4 of the way from Γ to Z: -0.58 -0.53 -0.48 -0.33 -0.29 -0.17 -0.12 -0.02 3.47 3.67 3.90 4.06 4.16 4.41 4.53 4.56
0.6 of the way from Γ to Z: -0.59 -0.53 -0.48 -0.34 -0.31 -0.17 -0.11 -0.01 3.48 3.66 3.91 4.04 4.15 4.43 4.54 4.58
0.8 of the way from Γ to Z: -0.59 -0.52 -0.48 -0.35 -0.33 -0.17 -0.11 0.00 3.49 3.66 3.93 4.01 4.13 4.45 4.55 4.59
0.2 of the way from R_2 to Γ: -0.58 -0.51 -0.48 -0.31 -0.25 -0.16 -0.09 -0.05 3.35 3.53 4.00 4.15 4.20 4.43 4.54 4.59
0.4 of the way from R_2 to Γ: -0.58 -0.51 -0.49 -0.33 -0.25 -0.16 -0.10 -0.04 3.37 3.58 3.96 4.11 4.20 4.44 4.54 4.58
0.6 of the way from R_2 to Γ: -0.58 -0.52 -0.48 -0.33 -0.26 -0.16 -0.11 -0.03 3.41 3.62 3.93 4.08 4.18 4.45 4.51 4.56
0.8 of the way from R_2 to Γ: -0.58 -0.53 -0.48 -0.32 -0.27 -0.17 -0.12 -0.03 3.45 3.66 3.90 4.08 4.17 4.42 4.51 4.54
0.2 of the way from Γ to T_2: -0.58 -0.53 -0.48 -0.31 -0.27 -0.18 -0.12 -0.03 3.46 3.68 3.90 4.09 4.15 4.41 4.51 4.54
0.4 of the way from Γ to T_2: -0.58 -0.53 -0.48 -0.32 -0.27 -0.18 -0.12 -0.04 3.46 3.67 3.93 4.07 4.15 4.43 4.53 4.55
0.6 of the way from Γ to T_2: -0.58 -0.53 -0.49 -0.32 -0.27 -0.17 -0.11 -0.04 3.45 3.66 3.96 4.04 4.16 4.45 4.54 4.56
0.8 of the way from Γ to T_2: -0.59 -0.53 -0.49 -0.32 -0.27 -0.17 -0.11 -0.04 3.45 3.65 3.98 4.04 4.16 4.47 4.56 4.57
0.2 of the way from U_2 to Γ: -0.58 -0.51 -0.48 -0.34 -0.26 -0.15 -0.08 -0.03 3.38 3.54 3.93 4.13 4.19 4.38 4.51 4.63
0.4 of the way from U_2 to Γ: -0.58 -0.51 -0.48 -0.34 -0.26 -0.15 -0.10 -0.02 3.39 3.58 3.91 4.10 4.21 4.38 4.53 4.62
0.6 of the way from U_2 to Γ: -0.58 -0.52 -0.48 -0.33 -0.27 -0.16 -0.11 -0.02 3.42 3.63 3.90 4.08 4.21 4.39 4.53 4.58
0.8 of the way from U_2 to Γ: -0.58 -0.53 -0.47 -0.32 -0.27 -0.17 -0.12 -0.03 3.45 3.67 3.90 4.08 4.18 4.40 4.51 4.55
0.2 of the way from Γ to V_2: -0.58 -0.53 -0.47 -0.31 -0.27 -0.17 -0.12 -0.04 3.45 3.67 3.90 4.08 4.19 4.38 4.53 4.55
0.4 of the way from Γ to V_2: -0.58 -0.52 -0.47 -0.33 -0.27 -0.16 -0.10 -0.04 3.42 3.64 3.91 4.09 4.23 4.35 4.55 4.59
0.6 of the way from Γ to V_2: -0.58 -0.51 -0.47 -0.34 -0.27 -0.15 -0.09 -0.06 3.39 3.60 3.93 4.11 4.25 4.35 4.56 4.58
0.8 of the way from Γ to V_2: -0.58 -0.51 -0.47 -0.34 -0.27 -0.15 -0.09 -0.06 3.37 3.57 3.95 4.11 4.25 4.39 4.54 4.58
The density of states per eV and atom, smeared by 0.1 eV, against the energy in eV from the valence top. An orbital's share counts only what lies in the atoms' spheres. Energies with no states are left out. Columns: total, Rb d, Cs p, Cs d, Cl p, Au d, F p, Tl s, K d.
-7.2: 0.01 0.00 0.00 0.00 0.00 0.00 0.00 0.00 0.00
-7.0: 0.25 0.00 0.20 0.00 0.00 0.00 0.00 0.00 0.00
-6.8: 0.70 0.00 0.57 0.00 0.01 0.00 0.01 0.00 0.00
-6.6: 1.15 0.00 0.94 0.00 0.01 0.00 0.01 0.00 0.00
-6.4: 0.56 0.00 0.47 0.00 0.00 0.00 0.01 0.00 0.00
-6.2: 0.11 0.00 0.09 0.00 0.00 0.00 0.00 0.00 0.00
-5.6: 0.03 0.00 0.00 0.00 0.01 0.01 0.00 0.00 0.00
-5.4: 0.36 0.00 0.01 0.00 0.07 0.09 0.00 0.01 0.00
-5.2: 0.54 0.00 0.01 0.00 0.11 0.15 0.01 0.02 0.00
-5.0: 0.31 0.00 0.01 0.00 0.05 0.08 0.01 0.03 0.00
-4.8: 0.07 0.00 0.00 0.00 0.01 0.01 0.01 0.02 0.00
-4.6: 0.23 0.00 0.00 0.00 0.01 0.02 0.04 0.07 0.00
-4.4: 0.23 0.00 0.00 0.00 0.01 0.01 0.05 0.07 0.00
-4.2: 0.18 0.00 0.00 0.00 0.01 0.01 0.04 0.06 0.00
-4.0: 0.12 0.00 0.00 0.00 0.01 0.02 0.02 0.03 0.00
-3.8: 0.51 0.00 0.00 0.00 0.08 0.22 0.01 0.00 0.00
-3.6: 0.75 0.00 0.01 0.00 0.12 0.32 0.01 0.01 0.00
-3.4: 0.73 0.00 0.00 0.00 0.12 0.31 0.01 0.01 0.00
-3.2: 0.31 0.00 0.00 0.00 0.07 0.09 0.01 0.00 0.00
-3.0: 0.58 0.00 0.00 0.00 0.19 0.04 0.01 0.00 0.00
-2.8: 0.69 0.00 0.00 0.00 0.19 0.08 0.04 0.00 0.00
-2.6: 0.87 0.00 0.01 0.00 0.17 0.09 0.19 0.00 0.00
-2.4: 1.31 0.00 0.01 0.00 0.19 0.15 0.41 0.00 0.00
-2.2: 1.59 0.00 0.01 0.00 0.17 0.25 0.60 0.00 0.00
-2.0: 1.72 0.00 0.01 0.00 0.15 0.45 0.59 0.01 0.00
-1.8: 1.38 0.00 0.01 0.00 0.09 0.51 0.42 0.01 0.00
-1.6: 1.23 0.00 0.00 0.00 0.08 0.40 0.41 0.01 0.00
-1.4: 1.18 0.00 0.01 0.00 0.17 0.19 0.34 0.01 0.00
-1.2: 1.32 0.00 0.01 0.00 0.29 0.12 0.27 0.02 0.00
-1.0: 1.51 0.00 0.01 0.00 0.45 0.20 0.07 0.01 0.00
-0.8: 1.41 0.00 0.01 0.00 0.38 0.36 0.03 0.01 0.00
-0.6: 1.12 0.00 0.01 0.00 0.27 0.38 0.02 0.02 0.00
-0.4: 0.45 0.00 0.00 0.00 0.10 0.10 0.03 0.04 0.00
-0.2: 0.44 0.00 0.00 0.00 0.06 0.09 0.05 0.07 0.00
0.0: 0.27 0.00 0.00 0.00 0.03 0.06 0.03 0.05 0.00
0.2: 0.01 0.00 0.00 0.00 0.00 0.00 0.00 0.00 0.00
3.2: 0.02 0.00 0.00 0.00 0.00 0.00 0.00 0.00 0.00
3.4: 0.16 0.00 0.00 0.00 0.01 0.02 0.00 0.00 0.00
3.6: 0.16 0.00 0.00 0.00 0.01 0.02 0.00 0.00 0.00
3.8: 0.09 0.00 0.00 0.00 0.01 0.01 0.00 0.00 0.00
4.0: 0.24 0.00 0.00 0.00 0.02 0.03 0.00 0.00 0.00
4.2: 0.25 0.00 0.00 0.00 0.03 0.03 0.00 0.00 0.00
4.4: 0.26 0.00 0.00 0.00 0.02 0.02 0.00 0.00 0.00
4.6: 0.41 0.00 0.00 0.00 0.03 0.02 0.01 0.00 0.00
4.8: 0.32 0.00 0.00 0.00 0.02 0.01 0.01 0.00 0.00
5.0: 0.36 0.00 0.00 0.00 0.02 0.01 0.01 0.00 0.00
5.2: 0.38 0.00 0.00 0.01 0.02 0.01 0.01 0.00 0.00
5.4: 0.35 0.00 0.00 0.01 0.02 0.00 0.01 0.00 0.00
5.6: 0.30 0.00 0.00 0.01 0.01 0.00 0.01 0.00 0.00
5.8: 0.33 0.01 0.00 0.01 0.01 0.00 0.01 0.00 0.00
6.0: 0.41 0.01 0.00 0.01 0.01 0.00 0.01 0.00 0.00
6.2: 0.34 0.01 0.00 0.01 0.01 0.00 0.01 0.00 0.00
6.4: 0.30 0.01 0.00 0.01 0.01 0.00 0.00 0.00 0.00
6.6: 0.35 0.01 0.00 0.02 0.01 0.00 0.00 0.00 0.00
6.8: 0.46 0.02 0.00 0.04 0.01 0.00 0.01 0.00 0.01
7.0: 0.58 0.02 0.00 0.05 0.02 0.00 0.01 0.00 0.01
7.2: 0.62 0.03 0.00 0.06 0.02 0.00 0.01 0.00 0.01
7.4: 0.62 0.03 0.00 0.06 0.02 0.00 0.01 0.00 0.02
7.6: 0.59 0.03 0.00 0.06 0.02 0.00 0.01 0.00 0.02
7.8: 0.68 0.04 0.00 0.07 0.02 0.01 0.01 0.00 0.02
8.0: 0.73 0.04 0.00 0.08 0.02 0.01 0.01 0.00 0.03
8.2: 0.78 0.05 0.01 0.09 0.02 0.01 0.01 0.00 0.03
8.4: 0.79 0.06 0.01 0.09 0.02 0.01 0.01 0.00 0.03
8.6: 0.83 0.07 0.01 0.08 0.02 0.01 0.01 0.00 0.04
8.8: 0.79 0.07 0.01 0.08 0.02 0.01 0.01 0.00 0.05
9.0: 0.77 0.07 0.01 0.08 0.02 0.01 0.01 0.00 0.05
9.2: 0.83 0.08 0.01 0.08 0.02 0.01 0.01 0.00 0.05
9.4: 0.90 0.10 0.01 0.08 0.02 0.01 0.01 0.00 0.06
9.6: 0.90 0.11 0.01 0.07 0.02 0.01 0.01 0.00 0.06
9.8: 0.82 0.10 0.01 0.07 0.02 0.01 0.01 0.00 0.07
10.0: 0.89 0.11 0.01 0.07 0.02 0.01 0.01 0.00 0.08
10.2: 0.96 0.12 0.01 0.06 0.02 0.01 0.01 0.00 0.10
10.4: 0.92 0.12 0.01 0.05 0.02 0.01 0.01 0.00 0.12
10.6: 0.78 0.10 0.01 0.04 0.02 0.00 0.01 0.00 0.12

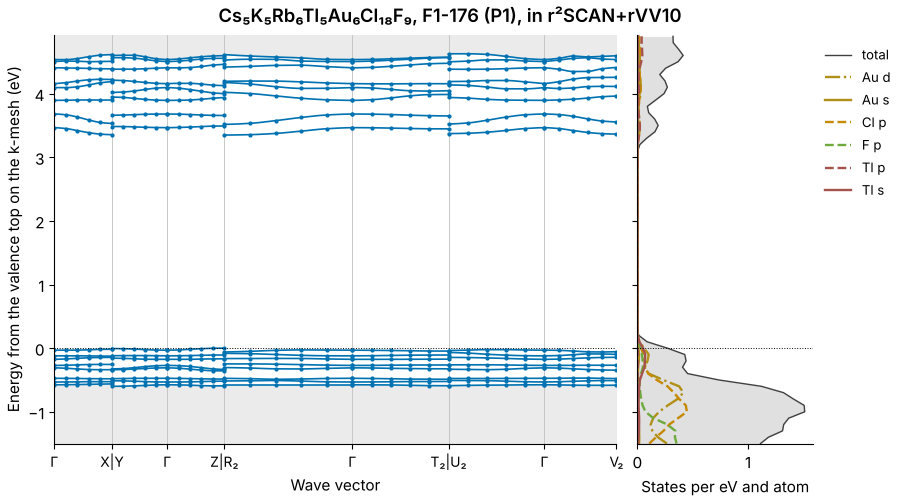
Bands and density of states of F1-176, in its cell of 54 atoms. The gap is 3.35 eV and indirect. The valence top lies at k = (0.00, 0.00, 0.50) in the calculated cell's axes with most weight on Tl s, and the conduction bottom at k = (0.50, 0.50, 0.50) in the calculated cell's axes with most on Tl p. Dots are calculated levels and lines join them in order of energy; only 16 bands round the valence top were kept, and any others lie in the grey areas.

F1-691, an ordering of polymorph F1, has 54 atoms in the cell that was calculated.
Relaxed:
P1; a 11.890, b 12.682, c 12.775, α 63.1, β 89.4, γ 69.1
Cs 0.818 0.565 0.739
Cs 0.029 0.573 0.240
Cs 0.198 0.255 0.150
Cs 0.382 0.706 0.606
Cs 0.700 0.481 0.469
Rb 0.493 0.410 0.962
K 0.152 0.824 0.889
K 0.167 0.328 0.574
K 0.353 0.086 0.901
K 0.060 0.980 0.118
Rb 0.457 0.844 0.268
Rb 0.043 0.990 0.535
Rb 0.662 0.727 0.047
Rb 0.372 0.542 0.286
K 0.423 0.417 0.600
Rb 0.681 0.117 0.906
Tl 0.776 0.856 0.298
Tl 0.652 0.177 0.405
Tl 0.547 0.051 0.677
Tl 0.104 0.705 0.458
Tl 0.136 0.576 0.802
Au 0.858 0.337 0.062
Au 0.456 0.049 0.443
Au 0.865 0.848 0.792
Au 0.963 0.195 0.781
Au 0.401 0.872 0.763
Au 0.808 0.359 0.277
Cl 0.640 0.410 0.748
Cl 0.799 0.170 0.106
Cl 0.242 0.535 0.047
Cl 0.325 0.256 0.388
Cl 0.218 0.044 0.693
Cl 0.844 0.860 0.609
Cl 0.896 0.839 0.974
Cl 0.931 0.575 0.499
Cl 0.586 0.844 0.491
Cl 0.071 0.247 0.884
Cl 0.480 0.121 0.088
Cl 0.913 0.507 0.018
Cl 0.191 0.965 0.330
Cl 0.859 0.141 0.678
Cl 0.567 0.682 0.842
Cl 0.609 0.453 0.177
Cl 0.309 0.840 0.062
Cl 0.999 0.285 0.381
F 0.003 0.797 0.256
F 0.561 0.320 0.476
F 0.572 0.973 0.886
F 0.215 0.519 0.438
F 0.703 0.725 0.253
F 0.383 0.214 0.693
F 0.174 0.766 0.725
F 0.442 0.623 0.429
F 0.330 0.484 0.763
Cs has 6 to 8 Cl/F at 2.86–3.90 Å (uncounted ones from 3.71); K has 5 or 6 Cl/F at 2.51–3.53 Å; Rb has 6 or 7 Cl/F at 2.64–3.62 Å; Tl has 2 to 4 Cl/F at 2.31–3.48 Å (uncounted ones from 3.28); Au has 2 Cl at 2.27–2.31 Å.
By those neighbours, the Cs polyhedra share corners, edges and faces with one another and form sheets; the K polyhedra share corners and edges with one another and form isolated groups; the Rb polyhedra share corners, edges and faces with one another and form sheets; the Tl polyhedra share edges with one another and form isolated groups; no two Au share an anion. All the bonds between cations and anions together form a three-dimensional network.
Volume 29.23 Å³/atom. Energy +6.5 meV/atom above DFT's lowest, where the learned potential had +5.9 above its own lowest of these.
On the final k-mesh, 2×3×2, the largest force is 0.014 eV/Å.
The gap is 3.42 eV, and direct to within 0.005 eV.
The valence top lies at k = (0.000, 0.333, 0.000) in the calculated cell's axes, and is 32% Au d, 27% Tl s, 18% F p, 14% Cl p and 5% Au s. Its inverse masses along x, y and z are 0.01, 0.10 and 0.18 per electron mass.
The conduction bottom lies at k = (0.500, 0.333, 0.000) in the calculated cell's axes, and is 30% Au d, 22% Tl p, 19% Cl p, 8% Au s and 6% Cl s. Its inverse masses along x, y and z are 0.64, 0.15 and 0.07 per electron mass.
The relaxation and the bands in r²SCAN+rVV10 took 13654 s on 16 CPU cores (AMD EPYC), not counting earlier runs of it.
In our DFT code, on that code's own k-mesh, r²SCAN without rVV10 gives a gap of 3.44 eV and the hybrid with 34.8% exact exchange 5.69 eV. That share is 1/ε∞, with ε∞ = 2.87 from r²SCAN's linear response for F1-1, since this one's own ε∞ wasn't calculated. Adding the shift gives 5.66 eV.

F1-SQS, a special quasirandom structure of polymorph F1, has 54 atoms in the cell that was calculated.
Relaxed:
P1; a 11.877, b 12.975, c 13.002, α 63.0, β 64.9, γ 73.6
Cs 0.799 0.986 0.862
Cs 0.856 0.524 0.543
Cs 0.379 0.219 0.554
Cs 0.717 0.306 0.977
Cs 0.427 0.468 0.179
K 0.231 0.634 0.430
K 0.202 0.942 0.113
K 0.304 0.566 0.892
K 0.904 0.851 0.584
K 0.895 0.613 0.902
Rb 0.762 0.415 0.234
Rb 0.982 0.741 0.129
Rb 0.845 0.039 0.257
Rb 0.560 0.754 0.972
Rb 0.380 0.062 0.283
Rb 0.140 0.290 0.317
Tl 0.086 0.268 0.017
Tl 0.247 0.805 0.583
Tl 0.577 0.767 0.592
Tl 0.587 0.762 0.312
Tl 0.247 0.922 0.808
Au 0.413 0.178 0.948
Au 0.553 0.584 0.521
Au 0.065 0.407 0.740
Au 0.038 0.189 0.669
Au 0.745 0.153 0.523
Au 0.693 0.605 0.792
Cl 0.271 0.731 0.040
Cl 0.015 0.032 0.978
Cl 0.443 0.050 0.862
Cl 0.542 0.445 0.716
Cl 0.742 0.702 0.117
Cl 0.186 0.525 0.722
Cl 0.126 0.061 0.575
Cl 0.150 0.425 0.463
Cl 0.484 0.482 0.408
Cl 0.994 0.780 0.357
Cl 0.652 0.012 0.541
Cl 0.091 0.083 0.275
Cl 0.049 0.472 0.091
Cl 0.068 0.788 0.841
Cl 0.399 0.826 0.228
Cl 0.388 0.301 0.040
Cl 0.672 0.967 0.170
Cl 0.840 0.295 0.500
F 0.865 0.263 0.118
F 0.515 0.582 0.898
F 0.449 0.882 0.458
F 0.944 0.308 0.755
F 0.380 0.240 0.328
F 0.361 0.757 0.714
F 0.781 0.815 0.801
F 0.689 0.506 0.036
F 0.875 0.627 0.692
Cs has 4 to 7 Cl/F at 2.76–3.88 Å (uncounted ones from 3.68); K has 4 to 8 Cl/F at 2.45–3.47 Å; Rb has 6 or 7 Cl/F at 2.63–3.56 Å; Tl has 3 or 5 Cl/F at 2.37–3.42 Å (uncounted ones from 2.70); Au has 1 or 2 Cl/F at 1.99–2.33 Å; Tl–Au contacts of 2.60 Å.
By those neighbours, the Cs polyhedra share corners, edges and faces with one another and form isolated groups and chains; the K polyhedra share corners, edges and faces with one another and form chains; the Rb polyhedra share corners, edges and faces with one another and form sheets; the Tl polyhedra share corners, edges and faces with one another and form isolated groups; the Au polyhedra share corners with one another and form isolated groups. All the bonds between cations and anions together form a three-dimensional network.
Volume 29.76 Å³/atom. Energy +71.0 meV/atom above DFT's lowest, where the learned potential had +74.3 above its own lowest of these.
On the final k-mesh, 2×2×2, the largest force is 0.019 eV/Å.
The gap is 2.38 eV, and direct to within 0.005 eV.
The valence top lies at k = (0.500, 0.500, 0.000) in the calculated cell's axes, and is 37% Au d, 22% Tl s, 18% Cl p, 12% F p and 5% Au s. Its inverse masses along x, y and z are 0.06, 0.05 and 0.12 per electron mass.
The conduction bottom lies at k = (0.000, 0.500, 0.000) in the calculated cell's axes, and is 20% Au d, 18% Au s, 16% Cl p, 14% Tl s and 11% Tl p. Its inverse masses along x, y and z are 0.53, 1.31 and 0.10 per electron mass.
The relaxation and the bands in r²SCAN+rVV10 took 12499 s on 16 CPU cores (AMD EPYC).
In our DFT code, on that code's own k-mesh, r²SCAN without rVV10 gives a gap of 2.40 eV and the hybrid with 34.8% exact exchange 4.68 eV. That share is 1/ε∞, with ε∞ = 2.87 from r²SCAN's linear response for F1-1. Adding the shift gives 4.66 eV.

S12, an ordered state of polymorph S7, has 54 atoms in the cell that was calculated.
Its relaxation, from the learned potential's structure, with the volume in Å³/atom, the pressure in GPa, the largest force in eV/Å and the energy in meV/atom above the last step's:
29.208 +0.21 0.227 +1.36
28.628 +0.53 0.229 +1.34
28.816 +0.03 0.038 0.00
Relaxed:
P1; a 11.809, b 12.460, c 12.966, α 62.5, β 88.3, γ 68.8
Cs 0.787 0.552 0.742
Cs 0.974 0.582 0.237
Cs 0.195 0.240 0.163
Cs 0.631 0.754 0.034
Cs 0.671 0.206 0.822
K 0.147 0.291 0.547
K 0.353 0.133 0.897
K 0.047 0.978 0.112
K 0.454 0.819 0.281
K 0.401 0.388 0.566
Rb 0.480 0.367 0.055
Rb 0.758 0.866 0.283
Rb 0.159 0.854 0.860
Rb 0.047 0.950 0.525
Rb 0.307 0.604 0.249
Rb 0.684 0.479 0.471
Tl 0.683 0.147 0.448
Tl 0.528 0.026 0.687
Tl 0.098 0.671 0.468
Tl 0.113 0.569 0.819
Tl 0.403 0.656 0.604
Au 0.836 0.336 0.070
Au 0.483 0.050 0.424
Au 0.861 0.862 0.820
Au 0.996 0.201 0.787
Au 0.417 0.809 0.737
Au 0.799 0.348 0.289
Cl 0.778 0.165 0.111
Cl 0.200 0.553 0.048
Cl 0.373 0.271 0.356
Cl 0.268 0.002 0.598
Cl 0.836 0.842 0.657
Cl 0.894 0.882 0.983
Cl 0.922 0.542 0.514
Cl 0.585 0.829 0.488
Cl 0.064 0.252 0.913
Cl 0.486 0.081 0.129
Cl 0.895 0.508 0.018
Cl 0.191 0.937 0.321
Cl 0.926 0.152 0.660
Cl 0.551 0.615 0.888
Cl 0.589 0.455 0.228
Cl 0.309 0.876 0.046
Cl 0.005 0.256 0.364
Cl 0.365 0.408 0.803
F 0.610 0.485 0.667
F 0.007 0.783 0.266
F 0.614 0.229 0.577
F 0.567 0.020 0.867
F 0.193 0.496 0.425
F 0.685 0.696 0.267
F 0.344 0.194 0.681
F 0.174 0.744 0.725
F 0.430 0.602 0.427
Cs has 6 to 8 Cl/F at 2.78–3.74 Å; K has 5 or 6 Cl/F at 2.49–3.33 Å; Rb has 6 or 7 Cl/F at 2.62–3.68 Å (uncounted ones from 3.51); Tl has 3 or 4 Cl/F at 2.31–3.42 Å (uncounted ones from 3.20); Au has 2 Cl at 2.27–2.31 Å.
By those neighbours, the Cs polyhedra share corners, edges and faces with one another and form sheets; the K polyhedra share corners and edges with one another and form chains; the Rb polyhedra share corners, edges and faces with one another and form sheets; the Tl polyhedra share corners with one another and form isolated groups; no two Au share an anion. All the bonds between cations and anions together form a three-dimensional network.

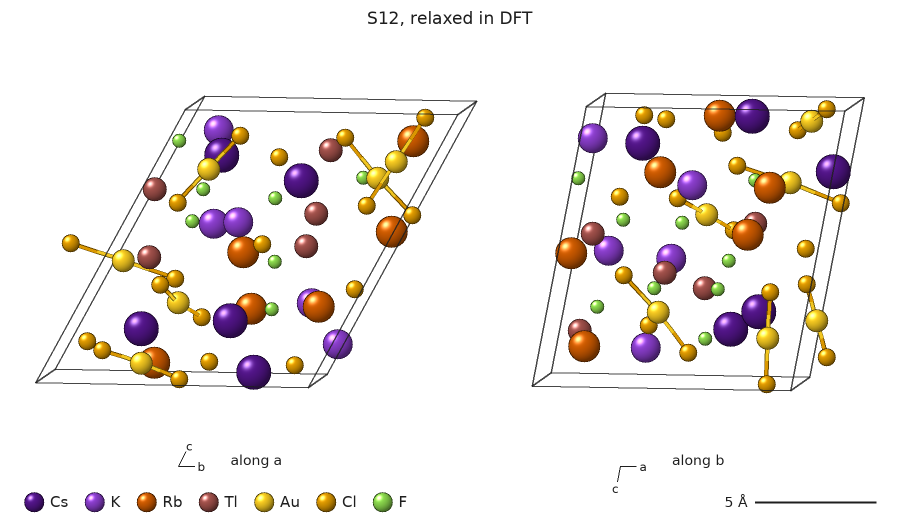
S12, relaxed in DFT, seen along a (left) and along b (right), with its conventional cell outlined. The bonds of Cs, K, Rb and Tl are left out.

Volume 28.82 Å³/atom. Energy +1.9 meV/atom above DFT's lowest, where the learned potential had +2.5 above its own lowest of these.
On the final k-mesh, 2×3×2, the largest force is 0.045 eV/Å.
The gap is 3.06 eV, and direct.
The valence top lies at k = (0.000, 0.000, 0.000) in the calculated cell's axes, and is 35% Tl s, 24% Au d, 24% F p, 10% Cl p and 3% Au s. Its inverse masses along x, y and z are 0.14, -0.01 and 0.40 per electron mass.
The conduction bottom lies at k = (0.000, 0.000, 0.000) in the calculated cell's axes, and is 29% Au d, 23% Tl p, 20% Cl p, 8% Au s and 6% Au p. Its inverse masses along x, y and z are 0.23, 0.04 and 0.16 per electron mass.
The relaxation and the bands in r²SCAN+rVV10 took 12287 s on 16 CPU cores (AMD EPYC).
In our DFT code, on that code's own k-mesh, r²SCAN without rVV10 gives a gap of 3.08 eV and the hybrid with 34.8% exact exchange 5.27 eV. That share is 1/ε∞, with ε∞ = 2.87 from r²SCAN's linear response for F1-1, since this one's own ε∞ wasn't calculated. Adding the shift gives 5.24 eV.
The density of states per eV and atom, smeared by 0.1 eV, against the energy in eV from the valence top. An orbital's share counts only what lies in the atoms' spheres. Energies with no states are left out. Columns: total, F p, Cl p, Cs p, Cs d, Au d, Tl s.
-7.4: 0.03 0.00 0.00 0.03 0.00 0.00 0.00
-7.2: 0.42 0.00 0.00 0.34 0.00 0.00 0.00
-7.0: 0.71 0.00 0.01 0.58 0.00 0.00 0.00
-6.8: 0.89 0.01 0.01 0.73 0.00 0.00 0.00
-6.6: 0.63 0.01 0.00 0.52 0.00 0.00 0.00
-6.4: 0.09 0.00 0.00 0.08 0.00 0.00 0.00
-6.0: 0.01 0.00 0.00 0.00 0.00 0.00 0.00
-5.8: 0.21 0.00 0.04 0.00 0.00 0.06 0.00
-5.6: 0.37 0.00 0.08 0.01 0.00 0.10 0.01
-5.4: 0.47 0.01 0.10 0.01 0.00 0.12 0.02
-5.2: 0.22 0.01 0.03 0.00 0.00 0.05 0.03
-5.0: 0.02 0.00 0.00 0.00 0.00 0.00 0.00
-4.8: 0.13 0.03 0.00 0.00 0.00 0.00 0.04
-4.6: 0.26 0.06 0.01 0.00 0.00 0.01 0.08
-4.4: 0.20 0.03 0.01 0.00 0.00 0.01 0.06
-4.2: 0.35 0.03 0.04 0.00 0.00 0.10 0.05
-4.0: 0.59 0.01 0.09 0.01 0.00 0.27 0.01
-3.8: 0.77 0.01 0.13 0.01 0.00 0.33 0.01
-3.6: 0.63 0.01 0.10 0.01 0.00 0.26 0.01
-3.4: 0.46 0.01 0.13 0.00 0.00 0.08 0.00
-3.2: 0.59 0.02 0.17 0.00 0.00 0.08 0.00
-3.0: 0.52 0.04 0.15 0.00 0.00 0.04 0.00
-2.8: 0.85 0.17 0.18 0.01 0.00 0.07 0.00
-2.6: 1.41 0.43 0.22 0.01 0.00 0.18 0.00
-2.4: 1.77 0.50 0.19 0.01 0.00 0.50 0.00
-2.2: 1.47 0.51 0.10 0.01 0.00 0.44 0.00
-2.0: 1.55 0.51 0.09 0.01 0.00 0.53 0.00
-1.8: 1.24 0.51 0.10 0.01 0.00 0.23 0.01
-1.6: 1.20 0.38 0.20 0.01 0.00 0.10 0.01
-1.4: 1.44 0.21 0.35 0.01 0.00 0.16 0.01
-1.2: 1.41 0.08 0.38 0.01 0.00 0.26 0.01
-1.0: 1.46 0.04 0.40 0.01 0.00 0.37 0.01
-0.8: 0.78 0.02 0.20 0.00 0.00 0.25 0.01
-0.6: 0.34 0.02 0.07 0.00 0.00 0.08 0.03
-0.4: 0.42 0.04 0.07 0.00 0.00 0.07 0.08
-0.2: 0.19 0.03 0.03 0.00 0.00 0.03 0.04
0.0: 0.15 0.03 0.01 0.00 0.00 0.03 0.04
0.2: 0.01 0.00 0.00 0.00 0.00 0.00 0.00
3.0: 0.11 0.00 0.01 0.00 0.00 0.02 0.00
3.2: 0.07 0.00 0.01 0.00 0.00 0.01 0.00
3.4: 0.08 0.00 0.01 0.00 0.00 0.01 0.00
3.6: 0.22 0.00 0.02 0.00 0.00 0.03 0.00
3.8: 0.26 0.00 0.02 0.00 0.00 0.03 0.00
4.0: 0.24 0.00 0.02 0.00 0.00 0.02 0.00
4.2: 0.27 0.01 0.02 0.00 0.00 0.02 0.00
4.4: 0.33 0.01 0.02 0.00 0.00 0.01 0.00
4.6: 0.32 0.01 0.02 0.00 0.00 0.01 0.00
4.8: 0.39 0.01 0.02 0.00 0.01 0.01 0.00
5.0: 0.42 0.01 0.02 0.00 0.01 0.00 0.00
5.2: 0.35 0.01 0.01 0.00 0.01 0.00 0.00
5.4: 0.37 0.01 0.01 0.00 0.01 0.00 0.01
5.6: 0.33 0.01 0.01 0.00 0.01 0.00 0.00
5.8: 0.27 0.01 0.01 0.00 0.01 0.00 0.00
6.0: 0.37 0.01 0.01 0.00 0.02 0.00 0.00
6.2: 0.35 0.01 0.01 0.00 0.02 0.00 0.00
6.4: 0.35 0.00 0.01 0.00 0.02 0.00 0.00
6.6: 0.55 0.01 0.01 0.00 0.04 0.00 0.00
6.8: 0.57 0.01 0.01 0.00 0.05 0.00 0.00
7.0: 0.61 0.01 0.01 0.00 0.05 0.00 0.00
7.2: 0.64 0.01 0.02 0.00 0.06 0.00 0.00
7.4: 0.65 0.01 0.02 0.00 0.07 0.00 0.00
7.6: 0.67 0.01 0.02 0.00 0.07 0.01 0.00
7.8: 0.65 0.01 0.02 0.00 0.07 0.01 0.00

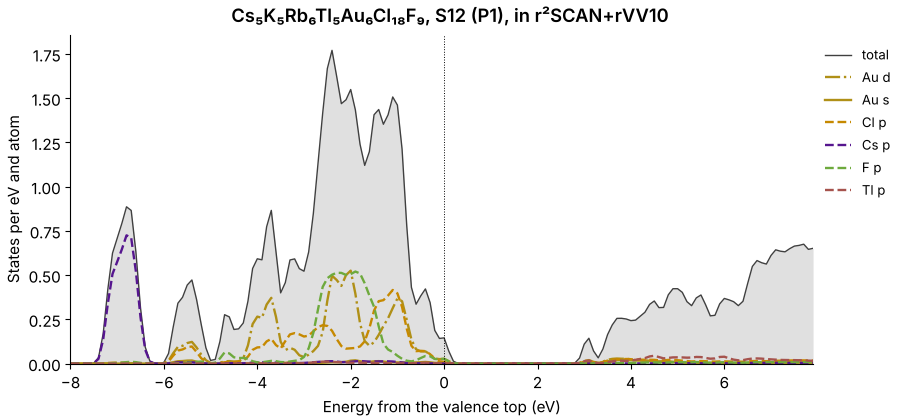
Density of states of S12, smeared by 0.1 eV. The gap on the k-mesh is 3.06 eV. The valence top has most weight on Tl s, and the conduction bottom on Au d. No bands along a path were calculated for this cell of 54 atoms.

S21, an ordered state of polymorph S9, has 54 atoms in the cell that was calculated.
Its relaxation, from the learned potential's structure, with the volume in Å³/atom, the pressure in GPa, the largest force in eV/Å and the energy in meV/atom above the last step's:
28.913 +0.21 0.262 +1.46
28.338 +0.53 0.267 +1.44
28.500 +0.05 0.041 +0.09
28.601 0.00 0.018 0.00
Relaxed:
P1; a 11.796, b 12.533, c 12.664, α 63.5, β 87.9, γ 68.9
Cs 0.779 0.566 0.738
Cs 0.765 0.882 0.296
Cs 0.976 0.589 0.234
Cs 0.190 0.258 0.148
Cs 0.672 0.201 0.832
K 0.358 0.136 0.895
K 0.449 0.833 0.275
K 0.062 0.964 0.522
K 0.402 0.655 0.624
K 0.418 0.401 0.565
Rb 0.482 0.377 0.056
Rb 0.152 0.855 0.857
Rb 0.156 0.300 0.553
Rb 0.634 0.763 0.038
Rb 0.306 0.620 0.242
Rb 0.679 0.505 0.469
Tl 0.683 0.163 0.433
Tl 0.551 0.027 0.687
Tl 0.113 0.682 0.466
Tl 0.110 0.588 0.804
Tl 0.051 0.985 0.097
Au 0.836 0.353 0.066
Au 0.477 0.055 0.424
Au 0.859 0.860 0.777
Au 0.996 0.207 0.784
Au 0.422 0.827 0.754
Au 0.801 0.361 0.291
Cl 0.777 0.184 0.112
Cl 0.203 0.561 0.043
Cl 0.385 0.277 0.347
Cl 0.272 0.007 0.610
Cl 0.853 0.855 0.598
Cl 0.880 0.863 0.955
Cl 0.926 0.561 0.511
Cl 0.558 0.834 0.496
Cl 0.068 0.286 0.885
Cl 0.484 0.094 0.129
Cl 0.892 0.525 0.012
Cl 0.174 0.962 0.302
Cl 0.926 0.139 0.670
Cl 0.551 0.633 0.899
Cl 0.593 0.475 0.229
Cl 0.318 0.881 0.036
Cl 0.006 0.261 0.365
Cl 0.356 0.412 0.808
F 0.615 0.474 0.681
F 0.038 0.782 0.253
F 0.622 0.231 0.578
F 0.572 0.008 0.878
F 0.208 0.506 0.427
F 0.683 0.715 0.261
F 0.375 0.199 0.677
F 0.188 0.753 0.700
F 0.419 0.626 0.427
Cs has 7 or 8 Cl/F at 2.80–3.83 Å; K has 5 or 6 Cl/F at 2.52–3.43 Å (uncounted ones from 3.37); Rb has 5 to 7 Cl/F at 2.62–3.64 Å (uncounted ones from 3.40); Tl has 3 or 4 Cl/F at 2.33–3.36 Å; Au has 2 Cl at 2.27–2.31 Å.
By those neighbours, the Cs polyhedra share corners, edges and faces with one another and form a three-dimensional network; the K polyhedra share corners and edges with one another and form chains; the Rb polyhedra share corners, edges and faces with one another and form sheets; the Tl polyhedra share corners with one another and form isolated groups; no two Au share an anion. All the bonds between cations and anions together form a three-dimensional network.

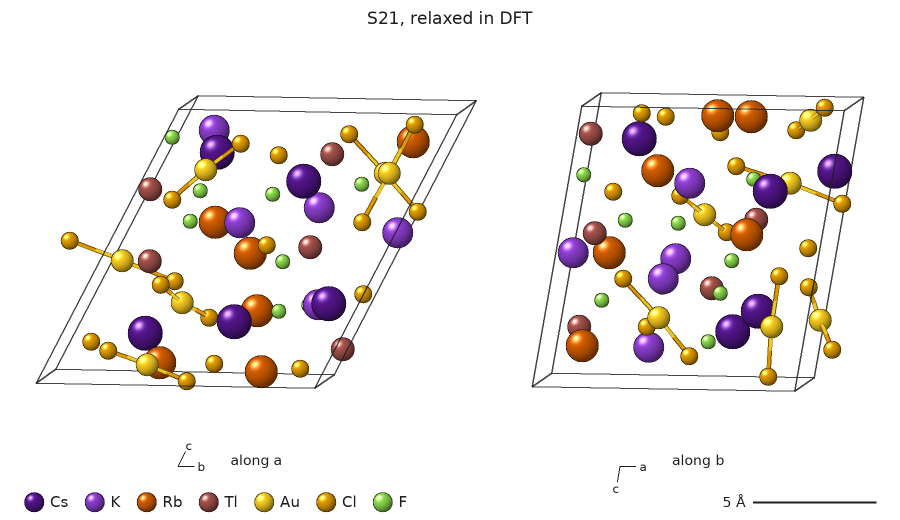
S21, relaxed in DFT, seen along a (left) and along b (right), with its conventional cell outlined. The bonds of Cs, K, Rb and Tl are left out.

Volume 28.60 Å³/atom. Energy +2.0 meV/atom above DFT's lowest, where the learned potential had +3.1 above its own lowest of these.
On the final k-mesh, 2×3×2, the largest force is 0.020 eV/Å.
The gap is 3.07 eV, and the smallest direct one 3.08 eV.
The valence top lies at k = (0.000, 0.333, 0.000) in the calculated cell's axes, and is 31% Tl s, 29% Au d, 23% F p, 10% Cl p and 3% Au s. Its inverse masses along x, y and z are 0.03, 0.13 and 0.39 per electron mass.
The conduction bottom lies at k = (0.000, 0.333, 0.500) in the calculated cell's axes, and is 28% Au d, 23% Tl p, 21% Cl p, 8% Au s and 7% Au p. Its inverse masses along x, y and z are 0.25, 0.06 and 0.10 per electron mass.
The relaxation and the bands in r²SCAN+rVV10 took 14989 s on 16 CPU cores (Intel(R) Xeon(R) Processor).
In our DFT code, on that code's own k-mesh, r²SCAN without rVV10 gives a gap of 3.08 eV and the hybrid with 34.8% exact exchange 5.30 eV. That share is 1/ε∞, with ε∞ = 2.87 from r²SCAN's linear response for F1-1, since this one's own ε∞ wasn't calculated. Adding the shift gives 5.29 eV.
The density of states per eV and atom, smeared by 0.1 eV, against the energy in eV from the valence top. An orbital's share counts only what lies in the atoms' spheres. Energies with no states are left out. Columns: total, F p, Cl p, Cs p, Cs d, Au d, Tl s, Tl p.
-7.4: 0.18 0.00 0.00 0.14 0.00 0.00 0.00 0.00
-7.2: 0.59 0.00 0.00 0.48 0.00 0.00 0.00 0.00
-7.0: 0.82 0.00 0.01 0.67 0.00 0.00 0.00 0.00
-6.8: 0.85 0.01 0.00 0.70 0.00 0.00 0.00 0.00
-6.6: 0.31 0.00 0.00 0.26 0.00 0.00 0.00 0.00
-6.4: 0.03 0.00 0.00 0.02 0.00 0.00 0.00 0.00
-6.0: 0.01 0.00 0.00 0.00 0.00 0.00 0.00 0.00
-5.8: 0.18 0.00 0.04 0.00 0.00 0.05 0.00 0.00
-5.6: 0.47 0.00 0.10 0.01 0.00 0.13 0.01 0.00
-5.4: 0.46 0.01 0.09 0.01 0.00 0.12 0.02 0.00
-5.2: 0.17 0.01 0.02 0.00 0.00 0.03 0.04 0.00
-5.0: 0.12 0.02 0.01 0.00 0.00 0.00 0.04 0.00
-4.8: 0.19 0.04 0.01 0.00 0.00 0.01 0.06 0.00
-4.6: 0.26 0.04 0.01 0.00 0.00 0.02 0.08 0.00
-4.4: 0.17 0.03 0.01 0.00 0.00 0.01 0.05 0.00
-4.2: 0.22 0.00 0.03 0.00 0.00 0.09 0.01 0.00
-4.0: 0.69 0.01 0.11 0.01 0.00 0.30 0.01 0.00
-3.8: 0.89 0.01 0.14 0.01 0.00 0.38 0.01 0.00
-3.6: 0.46 0.01 0.08 0.00 0.00 0.18 0.01 0.00
-3.4: 0.46 0.01 0.12 0.00 0.00 0.09 0.00 0.00
-3.2: 0.68 0.02 0.22 0.00 0.00 0.05 0.00 0.00
-3.0: 0.51 0.07 0.13 0.00 0.00 0.04 0.00 0.00
-2.8: 1.13 0.31 0.21 0.01 0.00 0.09 0.00 0.01
-2.6: 1.29 0.34 0.21 0.01 0.00 0.18 0.00 0.01
-2.4: 1.59 0.43 0.17 0.01 0.00 0.47 0.00 0.01
-2.2: 1.49 0.40 0.10 0.01 0.00 0.59 0.01 0.01
-2.0: 1.34 0.37 0.11 0.01 0.00 0.44 0.01 0.01
-1.8: 1.33 0.50 0.15 0.01 0.00 0.18 0.01 0.00
-1.6: 1.53 0.42 0.29 0.01 0.00 0.12 0.01 0.00
-1.4: 1.53 0.37 0.32 0.02 0.00 0.15 0.01 0.00
-1.2: 1.39 0.17 0.34 0.01 0.00 0.26 0.01 0.00
-1.0: 1.28 0.04 0.33 0.01 0.00 0.39 0.01 0.00
-0.8: 0.68 0.02 0.16 0.00 0.00 0.21 0.03 0.00
-0.6: 0.43 0.03 0.09 0.00 0.00 0.08 0.06 0.00
-0.4: 0.30 0.02 0.05 0.00 0.00 0.06 0.05 0.00
-0.2: 0.07 0.01 0.01 0.00 0.00 0.02 0.02 0.00
0.0: 0.14 0.02 0.01 0.00 0.00 0.03 0.03 0.00
0.2: 0.01 0.00 0.00 0.00 0.00 0.00 0.00 0.00
3.0: 0.10 0.00 0.01 0.00 0.00 0.01 0.00 0.01
3.2: 0.08 0.00 0.01 0.00 0.00 0.01 0.00 0.01
3.4: 0.14 0.00 0.01 0.00 0.00 0.02 0.00 0.01
3.6: 0.25 0.00 0.02 0.00 0.00 0.03 0.00 0.02
3.8: 0.26 0.00 0.03 0.00 0.00 0.03 0.00 0.01
4.0: 0.19 0.00 0.02 0.00 0.00 0.02 0.00 0.01
4.2: 0.26 0.00 0.02 0.00 0.00 0.01 0.00 0.03
4.4: 0.41 0.01 0.02 0.00 0.00 0.01 0.00 0.05
4.6: 0.44 0.01 0.03 0.00 0.01 0.01 0.00 0.05
4.8: 0.38 0.01 0.02 0.00 0.01 0.01 0.00 0.05
5.0: 0.32 0.01 0.02 0.00 0.01 0.00 0.00 0.04
5.2: 0.33 0.01 0.01 0.00 0.01 0.00 0.00 0.03
5.4: 0.37 0.01 0.01 0.00 0.01 0.00 0.01 0.04
5.6: 0.37 0.01 0.01 0.00 0.01 0.00 0.01 0.04
5.8: 0.32 0.01 0.01 0.00 0.01 0.00 0.00 0.03
6.0: 0.34 0.00 0.01 0.00 0.02 0.00 0.00 0.02
6.2: 0.28 0.00 0.01 0.00 0.02 0.00 0.00 0.01
6.4: 0.37 0.01 0.01 0.00 0.03 0.00 0.00 0.02
6.6: 0.42 0.01 0.01 0.00 0.03 0.00 0.00 0.02
6.8: 0.52 0.01 0.01 0.00 0.04 0.00 0.00 0.02
7.0: 0.62 0.01 0.02 0.00 0.06 0.00 0.00 0.02
7.2: 0.68 0.01 0.02 0.00 0.06 0.01 0.00 0.02
7.4: 0.68 0.01 0.02 0.00 0.07 0.01 0.00 0.02
7.6: 0.70 0.01 0.02 0.00 0.07 0.01 0.00 0.02
7.8: 0.71 0.01 0.02 0.00 0.08 0.01 0.00 0.02

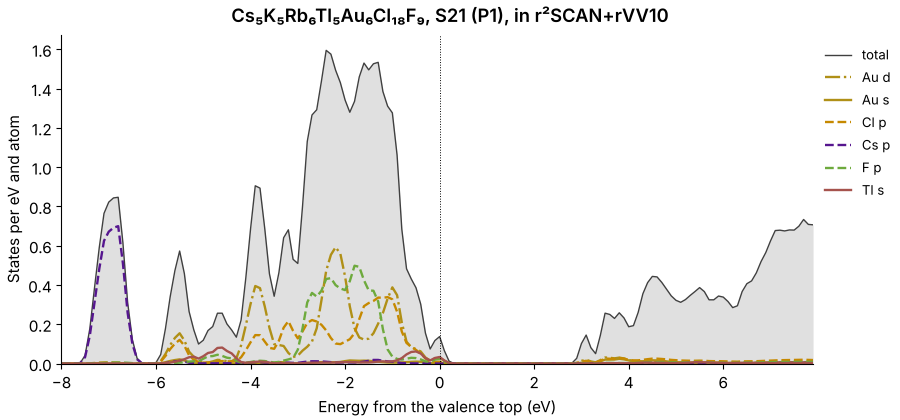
Density of states of S21, smeared by 0.1 eV. The gap on the k-mesh is 3.07 eV. The valence top has most weight on Tl s, and the conduction bottom on Au d. No bands along a path were calculated for this cell of 54 atoms.

S4, an ordered state, has 54 atoms in the cell that was calculated.
Its relaxation, from the learned potential's structure, with the volume in Å³/atom, the pressure in GPa, the largest force in eV/Å and the energy in meV/atom above the last step's:
29.084 +0.22 0.286 +1.14
28.507 +0.56 0.286 +1.35
28.868 +0.05 0.032 0.00
Relaxed:
P1; a 11.597, b 12.525, c 13.101, α 116.6, β 110.8, γ 90.3
Cs 0.509 0.995 0.626
Cs 0.022 0.226 0.448
Cs 0.206 0.156 0.758
Cs 0.072 0.473 0.028
Cs 0.728 0.939 0.921
K 0.171 0.568 0.688
K 0.347 0.898 0.912
K 0.402 0.288 0.157
K 0.403 0.654 0.353
K 0.423 0.613 0.598
Rb 0.814 0.723 0.434
Rb 0.731 0.309 0.144
Rb 0.130 0.871 0.164
Rb 0.620 0.056 0.262
Rb 0.363 0.278 0.438
Rb 0.668 0.466 0.490
Tl 0.672 0.440 0.808
Tl 0.557 0.691 0.971
Tl 0.120 0.466 0.332
Tl 0.129 0.797 0.421
Tl 0.064 0.079 0.963
Au 0.862 0.097 0.706
Au 0.458 0.453 0.973
Au 0.850 0.747 0.175
Au 0.968 0.752 0.793
Au 0.414 0.755 0.146
Au 0.819 0.294 0.642
Cl 0.657 0.755 0.603
Cl 0.807 0.192 0.873
Cl 0.236 0.044 0.465
Cl 0.372 0.384 0.762
Cl 0.998 0.204 0.179
Cl 0.235 0.675 0.968
Cl 0.844 0.554 0.150
Cl 0.870 0.941 0.206
Cl 0.925 0.487 0.437
Cl 0.545 0.511 0.182
Cl 0.070 0.816 0.703
Cl 0.483 0.111 0.912
Cl 0.909 0.010 0.534
Cl 0.877 0.685 0.889
Cl 0.576 0.847 0.338
Cl 0.615 0.189 0.540
Cl 0.307 0.057 0.151
Cl 0.022 0.396 0.734
F 0.559 0.469 0.641
F 0.571 0.897 0.028
F 0.213 0.431 0.502
F 0.623 0.270 0.274
F 0.395 0.691 0.799
F 0.179 0.256 0.993
F 0.192 0.706 0.249
F 0.392 0.454 0.365
F 0.330 0.772 0.529
Cs has 6 or 7 Cl/F at 2.84–3.87 Å; K has 5 to 7 Cl/F at 2.50–3.48 Å (uncounted ones from 3.54); Rb has 5 to 7 Cl/F at 2.62–3.61 Å; Tl has 2 to 4 Cl/F at 2.30–3.37 Å (uncounted ones from 3.04); Au has 2 Cl at 2.28–2.30 Å.
By those neighbours, the Cs polyhedra share corners, edges and faces with one another and form sheets; the K polyhedra share corners, edges and faces with one another and form chains; the Rb polyhedra share corners, edges and faces with one another and form sheets; the Tl polyhedra share corners with one another and form isolated groups; no two Au share an anion. All the bonds between cations and anions together form a three-dimensional network.

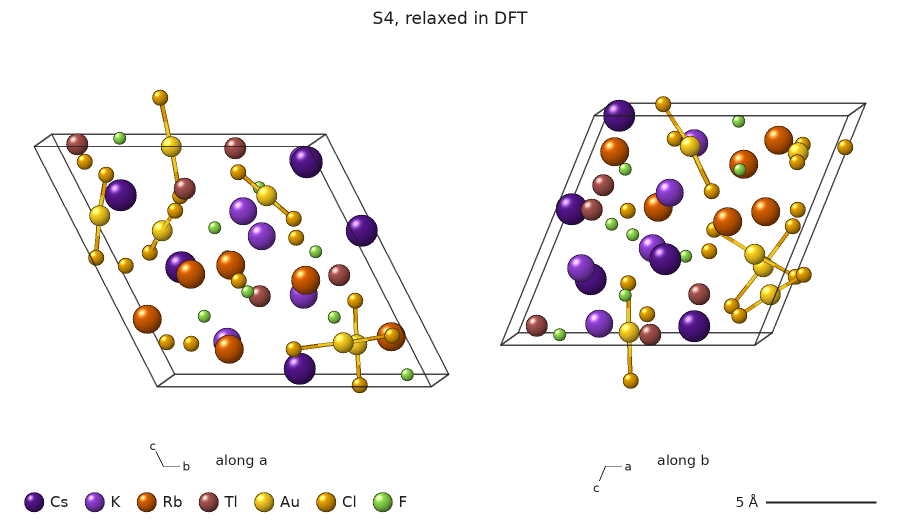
S4, relaxed in DFT, seen along a (left) and along b (right), with its conventional cell outlined. The bonds of Cs, K, Rb and Tl are left out.

Volume 28.87 Å³/atom. Energy +1.2 meV/atom above DFT's lowest, where the learned potential had +1.2 above its own lowest of these.
On the final k-mesh, 2×2×2, the largest force is 0.036 eV/Å.
The gap is 3.21 eV, and the smallest direct one 3.28 eV.
The valence top lies at k = (0.000, 0.000, 0.500) in the calculated cell's axes, and is 36% Tl s, 25% Au d, 20% F p, 12% Cl p and 4% Au s. Its inverse masses along x, y and z are 0.28, 0.40 and 0.26 per electron mass.
The conduction bottom lies at k = (0.500, 0.500, 0.500) in the calculated cell's axes, and is 34% Tl p, 24% Au d, 16% Cl p, 8% Au p and 6% Au s. Its inverse masses along x, y and z are 0.51, 0.09 and 0.07 per electron mass.
The relaxation and the bands in r²SCAN+rVV10 took 21796 s on 16 CPU cores (AMD EPYC).
In our DFT code, on that code's own k-mesh, r²SCAN without rVV10 gives a gap of 3.23 eV and the hybrid with 34.8% exact exchange 5.32 eV. That share is 1/ε∞, with ε∞ = 2.87 from r²SCAN's linear response for F1-1, since this one's own ε∞ wasn't calculated. Adding the shift gives 5.30 eV.
The density of states per eV and atom, smeared by 0.1 eV, against the energy in eV from the valence top. An orbital's share counts only what lies in the atoms' spheres. Energies with no states are left out. Columns: total, F p, Cl p, Cs p, Cs d, Au d, Tl s.
-7.4: 0.03 0.00 0.00 0.03 0.00 0.00 0.00
-7.2: 0.58 0.00 0.00 0.47 0.00 0.00 0.00
-7.0: 1.16 0.01 0.01 0.96 0.00 0.00 0.00
-6.8: 0.81 0.01 0.00 0.68 0.00 0.00 0.00
-6.6: 0.19 0.00 0.00 0.16 0.00 0.00 0.00
-5.8: 0.02 0.00 0.00 0.00 0.00 0.00 0.00
-5.6: 0.20 0.00 0.04 0.00 0.00 0.05 0.00
-5.4: 0.65 0.00 0.14 0.01 0.00 0.18 0.02
-5.2: 0.27 0.00 0.06 0.00 0.00 0.08 0.01
-5.0: 0.15 0.02 0.01 0.00 0.00 0.02 0.04
-4.8: 0.14 0.02 0.01 0.00 0.00 0.01 0.05
-4.6: 0.36 0.06 0.02 0.00 0.00 0.02 0.12
-4.4: 0.14 0.03 0.01 0.00 0.00 0.01 0.05
-4.2: 0.12 0.03 0.01 0.00 0.00 0.01 0.03
-4.0: 0.30 0.00 0.04 0.00 0.00 0.13 0.00
-3.8: 0.77 0.01 0.12 0.01 0.00 0.34 0.01
-3.6: 0.85 0.01 0.14 0.01 0.00 0.37 0.00
-3.4: 0.37 0.01 0.07 0.00 0.00 0.14 0.00
-3.2: 0.48 0.01 0.13 0.00 0.00 0.08 0.00
-3.0: 0.71 0.02 0.23 0.00 0.00 0.04 0.00
-2.8: 0.48 0.08 0.10 0.00 0.00 0.05 0.00
-2.6: 1.14 0.29 0.21 0.01 0.00 0.12 0.00
-2.4: 1.53 0.51 0.20 0.01 0.00 0.21 0.00
-2.2: 1.83 0.66 0.18 0.02 0.00 0.40 0.01
-2.0: 1.85 0.56 0.13 0.01 0.00 0.66 0.01
-1.8: 1.52 0.48 0.12 0.01 0.00 0.47 0.00
-1.6: 1.14 0.34 0.19 0.00 0.00 0.12 0.01
-1.4: 1.23 0.30 0.26 0.01 0.00 0.09 0.01
-1.2: 1.35 0.12 0.38 0.01 0.00 0.14 0.02
-1.0: 1.20 0.05 0.32 0.01 0.00 0.28 0.01
-0.8: 1.38 0.03 0.33 0.01 0.00 0.47 0.02
-0.6: 0.70 0.04 0.15 0.00 0.00 0.19 0.05
-0.4: 0.27 0.03 0.04 0.00 0.00 0.05 0.05
-0.2: 0.22 0.02 0.03 0.00 0.00 0.05 0.04
0.0: 0.14 0.02 0.01 0.00 0.00 0.03 0.04
0.2: 0.01 0.00 0.00 0.00 0.00 0.00 0.00
3.0: 0.01 0.00 0.00 0.00 0.00 0.00 0.00
3.2: 0.12 0.00 0.01 0.00 0.00 0.01 0.00
3.4: 0.10 0.00 0.01 0.00 0.00 0.01 0.00
3.6: 0.15 0.00 0.01 0.00 0.00 0.02 0.00
3.8: 0.22 0.00 0.02 0.00 0.00 0.03 0.00
4.0: 0.34 0.00 0.04 0.00 0.00 0.04 0.00
4.2: 0.28 0.00 0.02 0.00 0.00 0.02 0.00
4.4: 0.34 0.01 0.02 0.00 0.00 0.01 0.00
4.6: 0.35 0.01 0.02 0.00 0.01 0.01 0.00
4.8: 0.38 0.01 0.02 0.00 0.01 0.01 0.00
5.0: 0.30 0.01 0.02 0.00 0.00 0.00 0.00
5.2: 0.33 0.01 0.01 0.00 0.01 0.00 0.00
5.4: 0.40 0.01 0.02 0.00 0.01 0.00 0.01
5.6: 0.32 0.01 0.01 0.00 0.01 0.00 0.00
5.8: 0.27 0.01 0.01 0.00 0.01 0.00 0.00
6.0: 0.36 0.01 0.01 0.00 0.02 0.00 0.00
6.2: 0.41 0.01 0.01 0.00 0.03 0.00 0.00
6.4: 0.38 0.00 0.01 0.00 0.04 0.00 0.00
6.6: 0.45 0.00 0.01 0.00 0.05 0.00 0.00
6.8: 0.57 0.01 0.01 0.00 0.05 0.00 0.00
7.0: 0.62 0.01 0.02 0.01 0.06 0.00 0.00
7.2: 0.63 0.01 0.02 0.01 0.06 0.01 0.00
7.4: 0.62 0.01 0.02 0.01 0.07 0.00 0.00
7.6: 0.61 0.01 0.02 0.00 0.07 0.00 0.00
7.8: 0.72 0.01 0.02 0.01 0.08 0.01 0.00
8.0: 0.65 0.01 0.02 0.00 0.07 0.00 0.00

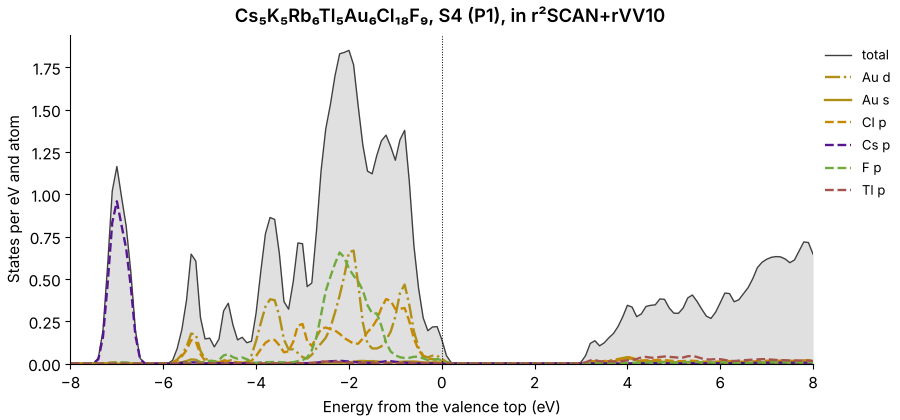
Density of states of S4, smeared by 0.1 eV. The gap on the k-mesh is 3.21 eV. The valence top has most weight on Tl s, and the conduction bottom on Tl p. No bands along a path were calculated for this cell of 54 atoms.

S50, an ordered state, has 54 atoms in the cell that was calculated.
Its relaxation, from the learned potential's structure, with the volume in Å³/atom, the pressure in GPa, the largest force in eV/Å and the energy in meV/atom above the last step's:
28.771 +0.22 0.199 +1.09
28.199 +0.56 0.211 +1.26
28.560 +0.04 0.031 0.00
Relaxed:
P1; a 11.679, b 12.817, c 12.833, α 60.5, β 70.1, γ 70.9
Cs 0.488 0.986 0.404
Cs 0.775 0.680 0.175
Cs 0.203 0.801 0.433
Cs 0.619 0.996 0.812
Cs 0.712 0.501 0.972
K 0.779 0.244 0.330
K 0.124 0.443 0.870
K 0.331 0.131 0.062
K 0.383 0.629 0.812
K 0.469 0.335 0.026
Rb 0.179 0.140 0.696
Rb 0.972 0.797 0.819
Rb 0.106 0.201 0.369
Rb 0.057 0.890 0.101
Rb 0.457 0.733 0.054
Rb 0.372 0.369 0.285
Tl 0.733 0.554 0.616
Tl 0.536 0.335 0.741
Tl 0.140 0.549 0.100
Tl 0.048 0.499 0.479
Tl 0.711 0.035 0.070
Au 0.842 0.916 0.440
Au 0.521 0.559 0.418
Au 0.854 0.237 0.630
Au 0.991 0.198 0.026
Au 0.399 0.333 0.567
Au 0.749 0.743 0.685
Cl 0.661 0.205 0.181
Cl 0.809 0.820 0.345
Cl 0.209 0.938 0.601
Cl 0.480 0.657 0.540
Cl 0.240 0.480 0.606
Cl 0.832 0.392 0.443
Cl 0.890 0.071 0.808
Cl 0.947 0.420 0.121
Cl 0.581 0.485 0.273
Cl 0.050 0.080 0.211
Cl 0.497 0.885 0.192
Cl 0.882 0.008 0.537
Cl 0.216 0.649 0.272
Cl 0.946 0.315 0.837
Cl 0.529 0.172 0.529
Cl 0.541 0.824 0.712
Cl 0.302 0.004 0.926
Cl 0.956 0.648 0.678
F 0.006 0.744 0.043
F 0.590 0.464 0.809
F 0.564 0.163 0.944
F 0.161 0.612 0.888
F 0.716 0.745 0.948
F 0.348 0.358 0.883
F 0.168 0.315 0.465
F 0.426 0.541 0.031
F 0.335 0.198 0.226
Cs has 7 or 8 Cl/F at 2.80–4.05 Å; K has 5 to 7 Cl/F at 2.47–3.51 Å (uncounted ones from 3.25); Rb has 5 or 7 Cl/F at 2.60–3.79 Å; Tl has 3 or 4 Cl/F at 2.37–3.48 Å (uncounted ones from 3.13); Au has 2 Cl at 2.28–2.31 Å.
By those neighbours, the Cs polyhedra share corners, edges and faces with one another and form a three-dimensional network; the K polyhedra share corners, edges and faces with one another and form chains; the Rb polyhedra share corners, edges and faces with one another and form a three-dimensional network; the Tl polyhedra share corners with one another and form isolated groups; no two Au share an anion. All the bonds between cations and anions together form a three-dimensional network.

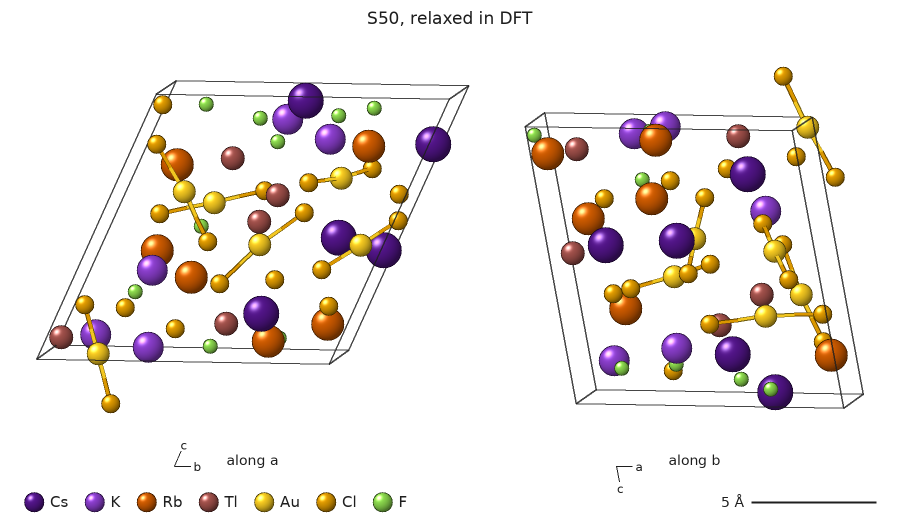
S50, relaxed in DFT, seen along a (left) and along b (right), with its conventional cell outlined. The bonds of Cs, K, Rb and Tl are left out.

Volume 28.56 Å³/atom. Energy +2.5 meV/atom above DFT's lowest, where the learned potential had +4.1 above its own lowest of these.
On the final k-mesh, 2×2×2, the largest force is 0.031 eV/Å.
The gap is 3.35 eV, and the smallest direct one 3.37 eV.
The valence top lies at k = (0.000, 0.500, 0.500) in the calculated cell's axes, and is 61% Au d, 16% Cl p, 9% Au s, 6% Tl s and 4% F p. Its inverse masses along x, y and z are 0.09, 0.09 and 0.12 per electron mass.
The conduction bottom lies at k = (0.000, 0.000, 0.000) in the calculated cell's axes, and is 29% Au d, 21% Tl p, 21% Cl p, 11% Au s and 6% Cl s. Its inverse masses along x, y and z are 0.70, 0.24 and 0.13 per electron mass.
The relaxation and the bands in r²SCAN+rVV10 took 24023 s on 16 CPU cores (Intel(R) Xeon(R) Processor @ 2.80GHz).
In our DFT code, on that code's own k-mesh, r²SCAN without rVV10 gives a gap of 3.37 eV and the hybrid with 34.8% exact exchange 5.67 eV. That share is 1/ε∞, with ε∞ = 2.87 from r²SCAN's linear response for F1-1, since this one's own ε∞ wasn't calculated. Adding the shift gives 5.65 eV.
The density of states per eV and atom, smeared by 0.1 eV, against the energy in eV from the valence top. An orbital's share counts only what lies in the atoms' spheres. Energies with no states are left out. Columns: total, F p, Cl p, Cs p, Cs d, Au d, Tl s, Tl p.
-7.2: 0.15 0.00 0.00 0.13 0.00 0.00 0.00 0.00
-7.0: 0.45 0.00 0.00 0.37 0.00 0.00 0.00 0.00
-6.8: 0.92 0.01 0.01 0.75 0.00 0.00 0.00 0.00
-6.6: 1.07 0.01 0.01 0.88 0.00 0.00 0.00 0.00
-6.4: 0.18 0.00 0.00 0.15 0.00 0.00 0.00 0.00
-5.6: 0.09 0.00 0.02 0.00 0.00 0.02 0.00 0.00
-5.4: 0.44 0.00 0.09 0.01 0.00 0.11 0.02 0.00
-5.2: 0.53 0.01 0.11 0.01 0.00 0.14 0.02 0.00
-5.0: 0.26 0.02 0.03 0.00 0.00 0.05 0.04 0.00
-4.8: 0.15 0.03 0.01 0.00 0.00 0.01 0.04 0.00
-4.6: 0.05 0.01 0.00 0.00 0.00 0.00 0.02 0.00
-4.4: 0.30 0.05 0.02 0.00 0.00 0.01 0.09 0.00
-4.2: 0.21 0.05 0.01 0.00 0.00 0.01 0.07 0.00
-4.0: 0.07 0.00 0.01 0.00 0.00 0.03 0.00 0.00
-3.8: 0.69 0.01 0.11 0.01 0.00 0.29 0.01 0.00
-3.6: 0.91 0.01 0.15 0.01 0.00 0.39 0.01 0.00
-3.4: 0.54 0.01 0.09 0.00 0.00 0.23 0.01 0.00
-3.2: 0.37 0.01 0.11 0.00 0.00 0.05 0.00 0.00
-3.0: 0.71 0.03 0.20 0.01 0.00 0.09 0.00 0.00
-2.8: 0.75 0.18 0.14 0.01 0.00 0.07 0.00 0.01
-2.6: 1.04 0.28 0.18 0.01 0.00 0.11 0.00 0.01
-2.4: 1.26 0.34 0.21 0.01 0.00 0.16 0.01 0.01
-2.2: 1.49 0.52 0.18 0.01 0.00 0.26 0.01 0.01
-2.0: 1.45 0.40 0.13 0.01 0.00 0.49 0.01 0.00
-1.8: 1.42 0.36 0.13 0.01 0.00 0.49 0.01 0.00
-1.6: 1.45 0.57 0.09 0.01 0.00 0.34 0.01 0.00
-1.4: 1.20 0.44 0.16 0.01 0.00 0.13 0.01 0.00
-1.2: 1.17 0.22 0.27 0.01 0.00 0.13 0.01 0.00
-1.0: 1.29 0.06 0.35 0.01 0.00 0.26 0.01 0.00
-0.8: 1.59 0.02 0.44 0.01 0.00 0.42 0.01 0.00
-0.6: 0.89 0.02 0.23 0.00 0.00 0.25 0.02 0.00
-0.4: 0.43 0.03 0.09 0.00 0.00 0.10 0.05 0.00
-0.2: 0.47 0.05 0.07 0.00 0.00 0.09 0.08 0.01
0.0: 0.24 0.02 0.03 0.00 0.00 0.07 0.03 0.00
0.2: 0.02 0.00 0.00 0.00 0.00 0.01 0.00 0.00
3.2: 0.02 0.00 0.00 0.00 0.00 0.00 0.00 0.00
3.4: 0.13 0.00 0.01 0.00 0.00 0.02 0.00 0.01
3.6: 0.14 0.00 0.01 0.00 0.00 0.02 0.00 0.01
3.8: 0.25 0.00 0.03 0.00 0.00 0.03 0.00 0.02
4.0: 0.26 0.00 0.03 0.00 0.00 0.03 0.00 0.02
4.2: 0.19 0.00 0.02 0.00 0.00 0.01 0.00 0.02
4.4: 0.22 0.00 0.02 0.00 0.00 0.01 0.00 0.02
4.6: 0.36 0.01 0.02 0.00 0.01 0.01 0.00 0.05
4.8: 0.41 0.01 0.02 0.00 0.01 0.01 0.00 0.05
5.0: 0.38 0.01 0.02 0.00 0.01 0.01 0.00 0.05
5.2: 0.32 0.01 0.02 0.00 0.01 0.01 0.00 0.04
5.4: 0.36 0.01 0.02 0.00 0.01 0.01 0.00 0.04
5.6: 0.36 0.01 0.02 0.00 0.01 0.00 0.00 0.04
5.8: 0.38 0.01 0.01 0.00 0.01 0.00 0.00 0.03
6.0: 0.38 0.01 0.01 0.00 0.01 0.00 0.00 0.03
6.2: 0.41 0.01 0.01 0.00 0.02 0.00 0.00 0.03
6.4: 0.38 0.01 0.01 0.00 0.02 0.00 0.00 0.03
6.6: 0.43 0.01 0.01 0.00 0.02 0.00 0.00 0.03
6.8: 0.40 0.01 0.01 0.00 0.03 0.00 0.00 0.02
7.0: 0.44 0.01 0.01 0.00 0.04 0.00 0.00 0.01
7.2: 0.59 0.01 0.01 0.00 0.06 0.00 0.00 0.02
7.4: 0.71 0.01 0.02 0.00 0.08 0.01 0.00 0.02
7.6: 0.68 0.01 0.02 0.00 0.08 0.01 0.00 0.02
7.8: 0.74 0.01 0.02 0.00 0.10 0.01 0.00 0.02
8.0: 0.70 0.01 0.02 0.01 0.08 0.01 0.00 0.02

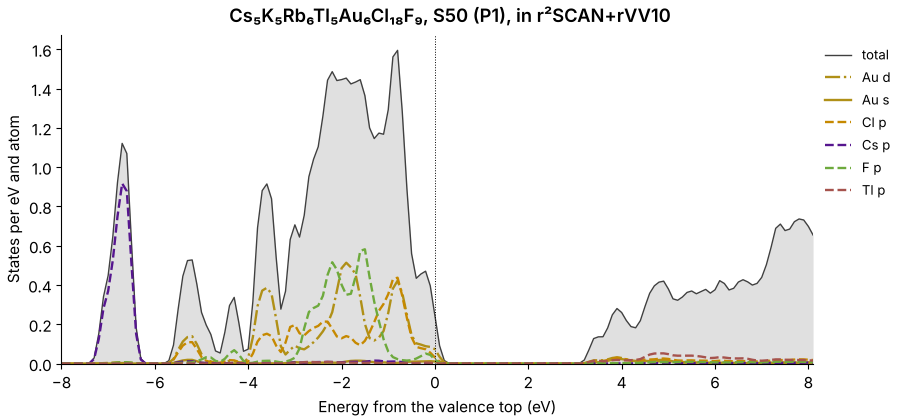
Density of states of S50, smeared by 0.1 eV. The gap on the k-mesh is 3.35 eV. The valence top has most weight on Au d, and the conduction bottom on Au d. No bands along a path were calculated for this cell of 54 atoms.

S7, an ordered state, has 54 atoms in the cell that was calculated.
Its relaxation, from the learned potential's structure, with the volume in Å³/atom, the pressure in GPa, the largest force in eV/Å and the energy in meV/atom above the last step's:
28.969 +0.21 0.227 +1.21
28.394 +0.49 0.228 +1.29
28.632 +0.07 0.030 -0.02
28.823 -0.05 0.014 0.00
Relaxed:
P1; a 11.854, b 12.510, c 12.863, α 62.4, β 88.6, γ 69.1
Cs 0.778 0.544 0.747
Cs 0.968 0.588 0.238
Cs 0.199 0.237 0.170
Cs 0.636 0.752 0.034
Cs 0.670 0.204 0.828
K 0.146 0.294 0.549
K 0.355 0.130 0.896
K 0.457 0.814 0.276
K 0.394 0.657 0.601
K 0.407 0.390 0.565
Rb 0.478 0.369 0.053
Rb 0.753 0.866 0.298
Rb 0.155 0.852 0.850
Rb 0.047 0.982 0.117
Rb 0.311 0.596 0.246
Rb 0.681 0.482 0.474
Tl 0.699 0.139 0.455
Tl 0.530 0.030 0.682
Tl 0.100 0.662 0.479
Tl 0.112 0.575 0.806
Tl 0.049 0.950 0.518
Au 0.836 0.336 0.074
Au 0.488 0.042 0.425
Au 0.859 0.858 0.816
Au 0.000 0.206 0.790
Au 0.409 0.828 0.732
Au 0.802 0.351 0.293
Cl 0.771 0.170 0.118
Cl 0.199 0.554 0.041
Cl 0.394 0.265 0.351
Cl 0.256 0.011 0.587
Cl 0.830 0.830 0.657
Cl 0.896 0.882 0.977
Cl 0.923 0.539 0.522
Cl 0.571 0.819 0.495
Cl 0.072 0.262 0.911
Cl 0.485 0.080 0.130
Cl 0.901 0.504 0.018
Cl 0.208 0.924 0.348
Cl 0.928 0.153 0.666
Cl 0.538 0.630 0.882
Cl 0.594 0.454 0.228
Cl 0.310 0.871 0.041
Cl 0.007 0.262 0.366
Cl 0.358 0.407 0.803
F 0.609 0.474 0.672
F 0.997 0.785 0.279
F 0.617 0.224 0.581
F 0.568 0.017 0.868
F 0.194 0.497 0.423
F 0.689 0.698 0.267
F 0.347 0.196 0.677
F 0.185 0.750 0.694
F 0.426 0.605 0.420
Cs has 6 to 8 Cl/F at 2.79–3.74 Å; K has 5 or 6 Cl/F at 2.47–3.42 Å (uncounted ones from 3.47); Rb has 5 to 7 Cl/F at 2.64–3.67 Å (uncounted ones from 3.23); Tl has 3 or 4 Cl/F at 2.35–3.47 Å (uncounted ones from 3.50); Au has 2 Cl at 2.27–2.31 Å.
By those neighbours, the Cs polyhedra share corners, edges and faces with one another and form sheets; the K polyhedra share corners, edges and faces with one another and form chains; the Rb polyhedra share corners, edges and faces with one another and form sheets; the Tl polyhedra share corners with one another and form isolated groups; no two Au share an anion. All the bonds between cations and anions together form a three-dimensional network.

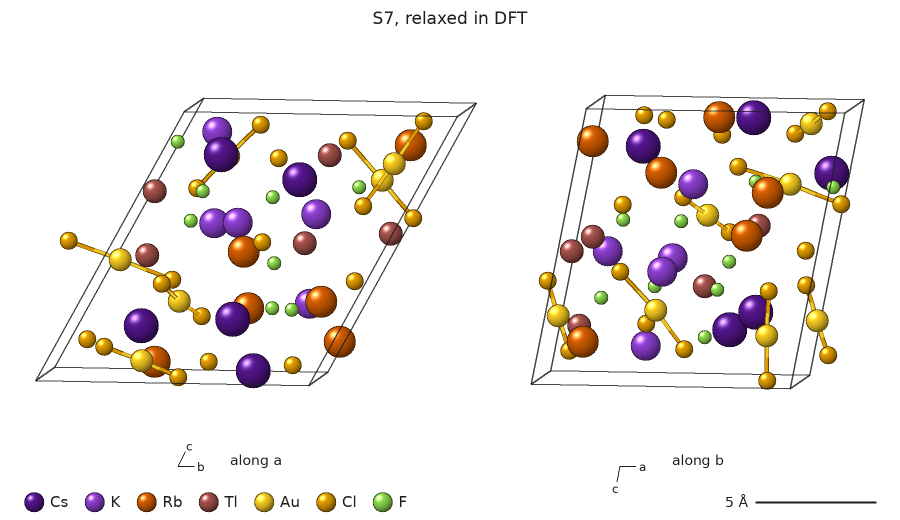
S7, relaxed in DFT, seen along a (left) and along b (right), with its conventional cell outlined. The bonds of Cs, K, Rb and Tl are left out.

Volume 28.82 Å³/atom. Energy +1.5 meV/atom above DFT's lowest, where the learned potential had +1.9 above its own lowest of these.
On the final k-mesh, 2×3×2, the largest force is 0.022 eV/Å.
The gap is 3.11 eV, and the smallest direct one 3.12 eV.
The valence top lies at k = (0.500, 0.333, 0.000) in the calculated cell's axes, and is 31% Tl s, 28% Au d, 25% F p, 10% Cl p and 3% Au s. Its inverse masses along x, y and z are 0.04, 0.16 and 0.42 per electron mass.
The conduction bottom lies at k = (0.000, 0.000, 0.000) in the calculated cell's axes, and is 27% Au d, 24% Tl p, 19% Cl p, 8% Au s and 6% Au p. Its inverse masses along x, y and z are 0.25, 0.12 and 0.15 per electron mass.
The relaxation and the bands in r²SCAN+rVV10 took 17624 s on 16 CPU cores (AMD EPYC).
In our DFT code, on that code's own k-mesh, r²SCAN without rVV10 gives a gap of 3.13 eV and the hybrid with 34.8% exact exchange 5.35 eV. That share is 1/ε∞, with ε∞ = 2.87 from r²SCAN's linear response for F1-1, since this one's own ε∞ wasn't calculated. Adding the shift gives 5.34 eV.
The density of states per eV and atom, smeared by 0.1 eV, against the energy in eV from the valence top. An orbital's share counts only what lies in the atoms' spheres. Energies with no states are left out. Columns: total, F p, Cl p, Cs p, Cs d, Au d, Tl s, Tl p.
-7.4: 0.10 0.00 0.00 0.08 0.00 0.00 0.00 0.00
-7.2: 0.51 0.00 0.00 0.41 0.00 0.00 0.00 0.00
-7.0: 0.47 0.00 0.00 0.38 0.00 0.00 0.00 0.00
-6.8: 0.76 0.01 0.01 0.62 0.00 0.00 0.00 0.00
-6.6: 0.78 0.01 0.00 0.64 0.00 0.00 0.00 0.00
-6.4: 0.16 0.00 0.00 0.13 0.00 0.00 0.00 0.00
-6.0: 0.01 0.00 0.00 0.00 0.00 0.00 0.00 0.00
-5.8: 0.20 0.00 0.04 0.00 0.00 0.06 0.00 0.00
-5.6: 0.39 0.00 0.08 0.01 0.00 0.11 0.01 0.00
-5.4: 0.46 0.00 0.10 0.01 0.00 0.12 0.01 0.00
-5.2: 0.19 0.01 0.02 0.00 0.00 0.04 0.04 0.00
-5.0: 0.09 0.01 0.01 0.00 0.00 0.01 0.03 0.00
-4.8: 0.27 0.05 0.01 0.00 0.00 0.01 0.08 0.00
-4.6: 0.23 0.05 0.01 0.00 0.00 0.01 0.07 0.00
-4.4: 0.13 0.02 0.01 0.00 0.00 0.01 0.04 0.00
-4.2: 0.21 0.01 0.03 0.00 0.00 0.07 0.02 0.00
-4.0: 0.62 0.01 0.09 0.01 0.00 0.27 0.01 0.00
-3.8: 0.84 0.01 0.14 0.01 0.00 0.36 0.01 0.00
-3.6: 0.59 0.01 0.10 0.01 0.00 0.24 0.01 0.00
-3.4: 0.42 0.01 0.11 0.00 0.00 0.09 0.00 0.00
-3.2: 0.63 0.02 0.19 0.00 0.00 0.07 0.00 0.00
-3.0: 0.49 0.05 0.14 0.00 0.00 0.03 0.00 0.00
-2.8: 0.96 0.22 0.19 0.01 0.00 0.08 0.00 0.01
-2.6: 1.44 0.47 0.22 0.01 0.00 0.14 0.00 0.01
-2.4: 1.62 0.46 0.18 0.01 0.00 0.45 0.00 0.01
-2.2: 1.47 0.42 0.11 0.01 0.00 0.52 0.01 0.01
-2.0: 1.44 0.32 0.11 0.01 0.00 0.58 0.01 0.01
-1.8: 1.16 0.45 0.11 0.01 0.00 0.19 0.01 0.00
-1.6: 1.31 0.41 0.23 0.01 0.00 0.09 0.01 0.00
-1.4: 1.64 0.29 0.39 0.02 0.00 0.16 0.01 0.00
-1.2: 1.57 0.27 0.35 0.02 0.00 0.25 0.01 0.00
-1.0: 1.31 0.07 0.33 0.01 0.00 0.37 0.01 0.00
-0.8: 0.80 0.02 0.19 0.00 0.00 0.26 0.02 0.00
-0.6: 0.44 0.03 0.09 0.00 0.00 0.08 0.06 0.01
-0.4: 0.34 0.02 0.06 0.00 0.00 0.06 0.06 0.00
-0.2: 0.08 0.01 0.01 0.00 0.00 0.01 0.02 0.00
0.0: 0.14 0.03 0.01 0.00 0.00 0.03 0.03 0.00
0.2: 0.01 0.00 0.00 0.00 0.00 0.00 0.00 0.00
3.0: 0.06 0.00 0.01 0.00 0.00 0.01 0.00 0.01
3.2: 0.12 0.00 0.01 0.00 0.00 0.02 0.00 0.01
3.4: 0.13 0.00 0.01 0.00 0.00 0.01 0.00 0.01
3.6: 0.23 0.00 0.02 0.00 0.00 0.03 0.00 0.02
3.8: 0.23 0.00 0.02 0.00 0.00 0.02 0.00 0.01
4.0: 0.22 0.00 0.02 0.00 0.00 0.02 0.00 0.01
4.2: 0.29 0.00 0.02 0.00 0.00 0.02 0.00 0.03
4.4: 0.39 0.01 0.03 0.00 0.00 0.02 0.01 0.05
4.6: 0.32 0.01 0.02 0.00 0.00 0.01 0.00 0.03
4.8: 0.35 0.01 0.02 0.00 0.01 0.01 0.00 0.03
5.0: 0.31 0.00 0.01 0.00 0.01 0.00 0.00 0.02
5.2: 0.42 0.01 0.02 0.00 0.01 0.00 0.01 0.04
5.4: 0.41 0.01 0.02 0.00 0.01 0.00 0.01 0.04
5.6: 0.31 0.01 0.01 0.00 0.01 0.00 0.00 0.03
5.8: 0.31 0.01 0.01 0.00 0.01 0.00 0.00 0.03
6.0: 0.37 0.01 0.01 0.00 0.02 0.00 0.00 0.03
6.2: 0.41 0.01 0.01 0.00 0.02 0.00 0.00 0.03
6.4: 0.36 0.00 0.01 0.00 0.02 0.00 0.00 0.02
6.6: 0.47 0.01 0.01 0.00 0.03 0.00 0.00 0.03
6.8: 0.54 0.01 0.01 0.00 0.05 0.00 0.00 0.03
7.0: 0.62 0.01 0.02 0.00 0.05 0.00 0.00 0.02
7.2: 0.66 0.01 0.02 0.00 0.06 0.00 0.00 0.02
7.4: 0.64 0.01 0.02 0.00 0.06 0.00 0.00 0.02
7.6: 0.69 0.01 0.02 0.00 0.07 0.01 0.00 0.02
7.8: 0.64 0.01 0.02 0.00 0.07 0.00 0.00 0.02

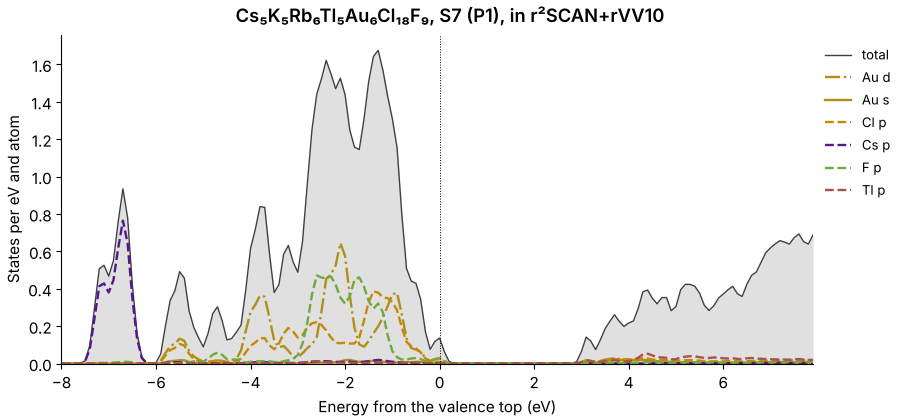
Density of states of S7, smeared by 0.1 eV. The gap on the k-mesh is 3.11 eV. The valence top has most weight on Tl s, and the conduction bottom on Au d. No bands along a path were calculated for this cell of 54 atoms.

S76, an ordered state, has 54 atoms in the cell that was calculated.
Its relaxation, from the learned potential's structure, with the volume in Å³/atom, the pressure in GPa, the largest force in eV/Å and the energy in meV/atom above the last step's:
29.449 +0.22 0.244 +1.30
28.864 +0.56 0.247 +1.28
29.071 +0.03 0.033 0.00
Relaxed:
P1; a 11.911, b 12.711, c 12.856, α 118.1, β 109.4, γ 92.9
Cs 0.483 0.417 0.361
Cs 0.906 0.418 0.951
Cs 0.791 0.411 0.251
Cs 0.334 0.986 0.495
Cs 0.260 0.029 0.057
K 0.282 0.158 0.847
K 0.654 0.008 0.083
K 0.593 0.136 0.856
K 0.589 0.349 0.632
K 0.390 0.813 0.755
Rb 0.186 0.311 0.570
Rb 0.028 0.794 0.592
Rb 0.853 0.889 0.328
Rb 0.870 0.721 0.853
Rb 0.638 0.827 0.518
Rb 0.551 0.057 0.350
Tl 0.298 0.650 0.179
Tl 0.457 0.738 0.045
Tl 0.953 0.105 0.726
Tl 0.870 0.400 0.578
Tl 0.937 0.100 0.999
Au 0.133 0.405 0.294
Au 0.505 0.452 0.000
Au 0.152 0.564 0.841
Au 0.028 0.002 0.212
Au 0.581 0.613 0.863
Au 0.177 0.664 0.363
Cl 0.334 0.195 0.390
Cl 0.176 0.323 0.114
Cl 0.784 0.608 0.546
Cl 0.564 0.581 0.217
Cl 0.760 0.667 0.033
Cl 0.161 0.395 0.861
Cl 0.137 0.727 0.813
Cl 0.097 0.070 0.570
Cl 0.447 0.311 0.786
Cl 0.927 0.153 0.284
Cl 0.513 0.206 0.086
Cl 0.091 0.497 0.475
Cl 0.119 0.843 0.142
Cl 0.416 0.546 0.673
Cl 0.382 0.689 0.474
Cl 0.688 0.904 0.830
Cl 0.662 0.126 0.645
Cl 0.974 0.654 0.269
F 0.378 0.995 0.731
F 0.446 0.840 0.316
F 0.435 0.891 0.990
F 0.856 0.907 0.544
F 0.100 0.012 0.822
F 0.638 0.897 0.195
F 0.820 0.245 0.018
F 0.810 0.476 0.753
F 0.659 0.296 0.449
Cs has 7 or 8 Cl/F at 2.84–3.95 Å; K has 5 or 6 Cl/F at 2.48–3.36 Å; Rb has 5 to 7 Cl/F at 2.59–3.57 Å; Tl has 2 to 4 Cl/F at 2.34–3.43 Å (uncounted ones from 3.15); Au has 2 Cl at 2.27–2.30 Å.
By those neighbours, the Cs polyhedra share corners, edges and faces with one another and form a three-dimensional network; the K polyhedra share corners, edges and faces with one another and form chains; the Rb polyhedra share corners and edges with one another and form a three-dimensional network; no two Tl share an anion; no two Au share an anion. All the bonds between cations and anions together form a three-dimensional network.

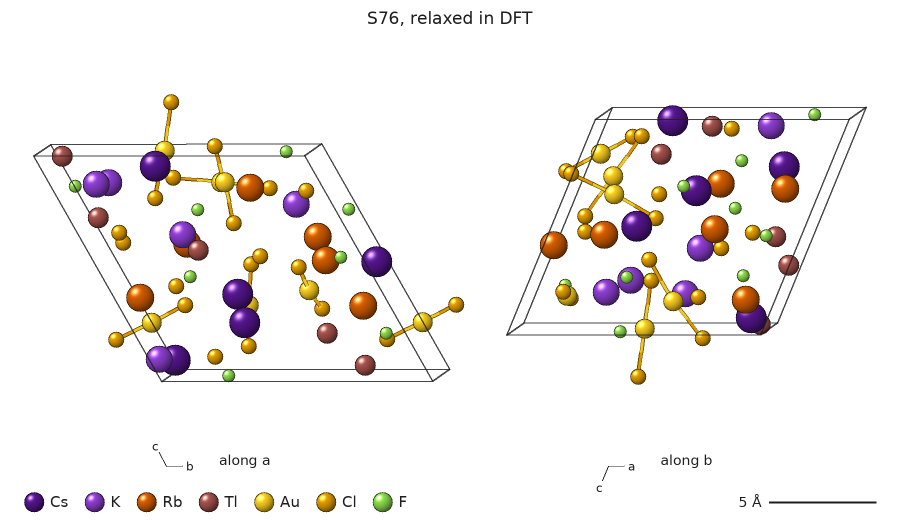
S76, relaxed in DFT, seen along a (left) and along b (right), with its conventional cell outlined. The bonds of Cs, K, Rb and Tl are left out.

Volume 29.07 Å³/atom. Energy +5.6 meV/atom above DFT's lowest, where the learned potential had +5.3 above its own lowest of these.
On the final k-mesh, 2×2×3, the largest force is 0.047 eV/Å.
The gap is 3.30 eV, and the smallest direct one 3.32 eV.
The valence top lies at k = (0.000, 0.000, 0.333) in the calculated cell's axes, and is 36% Tl s, 22% Au d, 22% F p, 13% Cl p and 4% Au s. Its inverse masses along x, y and z are 0.28, 0.32 and 0.24 per electron mass.
The conduction bottom lies at k = (0.000, 0.000, 0.000) in the calculated cell's axes, and is 31% Tl p, 25% Au d, 18% Cl p, 7% Au p and 6% Au s. Its inverse masses along x, y and z are 0.10, 0.12 and 0.14 per electron mass.
The relaxation and the bands in r²SCAN+rVV10 took 13840 s on 16 CPU cores (AMD EPYC).
In our DFT code, on that code's own k-mesh, r²SCAN without rVV10 gives a gap of 3.32 eV and the hybrid with 34.8% exact exchange 5.43 eV. That share is 1/ε∞, with ε∞ = 2.87 from r²SCAN's linear response for F1-1, since this one's own ε∞ wasn't calculated. Adding the shift gives 5.42 eV.
The density of states per eV and atom, smeared by 0.1 eV, against the energy in eV from the valence top. An orbital's share counts only what lies in the atoms' spheres. Energies with no states are left out. Columns: total, F p, Cl p, Cs p, Cs d, Au d, Tl s.
-7.2: 0.01 0.00 0.00 0.01 0.00 0.00 0.00
-7.0: 0.35 0.00 0.00 0.29 0.00 0.00 0.00
-6.8: 1.05 0.01 0.01 0.86 0.00 0.00 0.00
-6.6: 1.01 0.01 0.01 0.84 0.00 0.00 0.00
-6.4: 0.33 0.00 0.00 0.27 0.00 0.00 0.00
-6.2: 0.02 0.00 0.00 0.02 0.00 0.00 0.00
-5.6: 0.11 0.00 0.02 0.00 0.00 0.03 0.00
-5.4: 0.40 0.00 0.09 0.01 0.00 0.11 0.01
-5.2: 0.52 0.00 0.12 0.01 0.00 0.15 0.01
-5.0: 0.23 0.02 0.03 0.00 0.00 0.04 0.05
-4.8: 0.17 0.02 0.01 0.00 0.00 0.01 0.06
-4.6: 0.10 0.02 0.00 0.00 0.00 0.01 0.03
-4.4: 0.22 0.04 0.01 0.00 0.00 0.02 0.07
-4.2: 0.25 0.06 0.01 0.00 0.00 0.01 0.08
-4.0: 0.09 0.01 0.01 0.00 0.00 0.03 0.01
-3.8: 0.63 0.01 0.10 0.01 0.00 0.28 0.00
-3.6: 1.02 0.01 0.16 0.01 0.00 0.45 0.01
-3.4: 0.48 0.01 0.08 0.00 0.00 0.21 0.00
-3.2: 0.26 0.00 0.07 0.00 0.00 0.04 0.00
-3.0: 0.66 0.02 0.19 0.00 0.00 0.08 0.00
-2.8: 0.53 0.04 0.15 0.00 0.00 0.05 0.00
-2.6: 0.88 0.17 0.18 0.01 0.00 0.09 0.00
-2.4: 1.43 0.45 0.21 0.01 0.00 0.19 0.00
-2.2: 1.81 0.64 0.19 0.01 0.00 0.36 0.00
-2.0: 1.99 0.73 0.14 0.02 0.00 0.54 0.00
-1.8: 1.62 0.61 0.10 0.01 0.00 0.47 0.00
-1.6: 0.98 0.20 0.12 0.01 0.00 0.29 0.01
-1.4: 1.13 0.32 0.20 0.01 0.00 0.11 0.01
-1.2: 1.28 0.12 0.37 0.01 0.00 0.09 0.01
-1.0: 1.49 0.08 0.43 0.02 0.00 0.22 0.02
-0.8: 1.23 0.04 0.30 0.01 0.00 0.39 0.02
-0.6: 1.06 0.03 0.25 0.00 0.00 0.35 0.03
-0.4: 0.36 0.03 0.06 0.00 0.00 0.10 0.03
-0.2: 0.33 0.04 0.04 0.00 0.00 0.07 0.06
0.0: 0.23 0.03 0.03 0.00 0.00 0.03 0.05
0.2: 0.01 0.00 0.00 0.00 0.00 0.00 0.00
3.2: 0.07 0.00 0.01 0.00 0.00 0.01 0.00
3.4: 0.17 0.00 0.01 0.00 0.00 0.02 0.00
3.6: 0.14 0.00 0.01 0.00 0.00 0.01 0.00
3.8: 0.15 0.00 0.01 0.00 0.00 0.02 0.00
4.0: 0.27 0.00 0.03 0.00 0.00 0.03 0.00
4.2: 0.26 0.00 0.03 0.00 0.00 0.03 0.00
4.4: 0.25 0.00 0.02 0.00 0.00 0.02 0.00
4.6: 0.33 0.01 0.02 0.00 0.00 0.01 0.00
4.8: 0.38 0.01 0.02 0.00 0.00 0.01 0.00
5.0: 0.37 0.01 0.02 0.00 0.00 0.01 0.00
5.2: 0.31 0.01 0.02 0.00 0.00 0.01 0.00
5.4: 0.29 0.01 0.01 0.00 0.01 0.00 0.00
5.6: 0.34 0.01 0.01 0.00 0.01 0.00 0.00
5.8: 0.34 0.01 0.01 0.00 0.01 0.00 0.00
6.0: 0.41 0.01 0.01 0.00 0.01 0.00 0.01
6.2: 0.38 0.01 0.01 0.00 0.01 0.00 0.00
6.4: 0.37 0.01 0.01 0.00 0.02 0.00 0.00
6.6: 0.41 0.01 0.01 0.00 0.03 0.00 0.00
6.8: 0.48 0.01 0.01 0.00 0.04 0.00 0.00
7.0: 0.57 0.01 0.01 0.00 0.05 0.00 0.00
7.2: 0.60 0.01 0.01 0.00 0.05 0.00 0.00
7.4: 0.65 0.01 0.02 0.00 0.06 0.00 0.00
7.6: 0.73 0.01 0.02 0.01 0.07 0.00 0.00
7.8: 0.73 0.01 0.02 0.01 0.08 0.00 0.00
8.0: 0.77 0.01 0.02 0.01 0.08 0.01 0.00

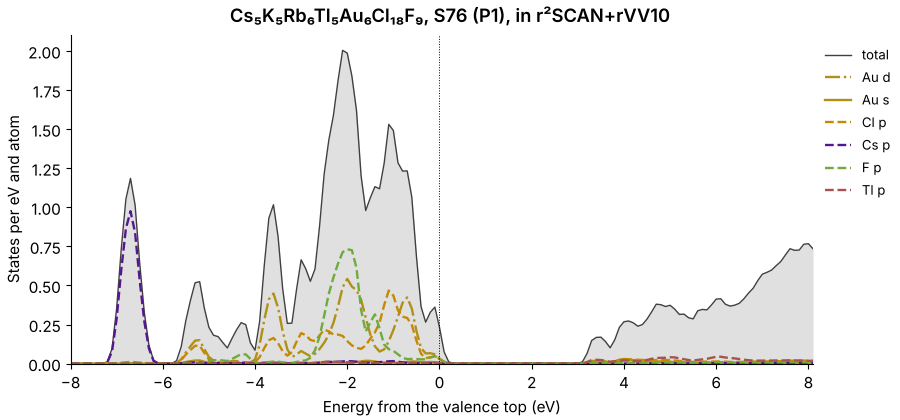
Density of states of S76, smeared by 0.1 eV. The gap on the k-mesh is 3.30 eV. The valence top has most weight on Tl s, and the conduction bottom on Tl p. No bands along a path were calculated for this cell of 54 atoms.

S82, an ordered state, has 54 atoms in the cell that was calculated.
Relaxed:
P1; a 10.972, b 12.051, c 12.912, α 111.4, β 95.1, γ 91.2
Cs 0.551 0.354 0.099
Cs 0.386 0.636 0.306
Cs 0.196 0.524 0.728
Cs 0.948 0.933 0.245
Cs 0.304 0.052 0.096
K 0.441 0.136 0.676
K 0.776 0.640 0.172
K 0.561 0.648 0.944
K 0.844 0.682 0.857
K 0.197 0.893 0.463
Rb 0.186 0.909 0.775
Rb 0.776 0.330 0.826
Rb 0.731 0.091 0.482
Rb 0.995 0.396 0.123
Rb 0.519 0.827 0.699
Rb 0.829 0.810 0.501
Tl 0.053 0.162 0.657
Tl 0.566 0.426 0.613
Tl 0.056 0.520 0.451
Tl 0.563 0.864 0.211
Tl 0.686 0.970 0.013
Au 0.259 0.303 0.382
Au 0.754 0.218 0.281
Au 0.263 0.295 0.893
Au 0.782 0.450 0.479
Au 0.140 0.686 0.072
Au 0.878 0.982 0.855
Cl 0.002 0.926 0.979
Cl 0.471 0.078 0.894
Cl 0.760 0.033 0.726
Cl 0.112 0.187 0.931
Cl 0.959 0.223 0.261
Cl 0.267 0.355 0.228
Cl 0.551 0.204 0.305
Cl 0.419 0.396 0.852
Cl 0.888 0.366 0.592
Cl 0.276 0.682 0.556
Cl 0.683 0.545 0.372
Cl 0.026 0.669 0.316
Cl 0.247 0.844 0.211
Cl 0.027 0.527 0.941
Cl 0.344 0.778 0.906
Cl 0.972 0.699 0.661
Cl 0.496 0.910 0.478
Cl 0.255 0.240 0.528
F 0.223 0.044 0.656
F 0.743 0.855 0.323
F 0.771 0.421 0.048
F 0.615 0.249 0.637
F 0.545 0.645 0.147
F 0.678 0.514 0.792
F 0.745 0.792 0.072
F 0.981 0.993 0.493
F 0.658 0.795 0.855
Cs has 6 or 7 Cl/F at 2.74–3.79 Å (uncounted ones from 3.34); K has 6 Cl/F at 2.47–3.41 Å; Rb has 5 to 7 Cl/F at 2.56–3.58 Å (uncounted ones from 3.64); Tl has 2 to 5 Cl/F at 2.33–3.44 Å (uncounted ones from 3.48); Au has 2 Cl at 2.28–2.31 Å.
By those neighbours, the Cs polyhedra share corners, edges and faces with one another and form sheets; the K polyhedra share corners, edges and faces with one another and form chains; the Rb polyhedra share corners, edges and faces with one another and form sheets; the Tl polyhedra share corners with one another and form isolated groups; no two Au share an anion. All the bonds between cations and anions together form a three-dimensional network.
Volume 29.26 Å³/atom. Energy +6.4 meV/atom above DFT's lowest, where the learned potential had +5.5 above its own lowest of these.
On the final k-mesh, 2×2×2, the largest force is 0.074 eV/Å.
The gap is 3.47 eV, and the smallest direct one 3.49 eV.
The valence top lies at k = (0.000, 0.500, 0.000) in the calculated cell's axes, and is 36% Au d, 27% Tl s, 18% Cl p, 10% F p and 6% Au s. Its inverse masses along x, y and z are 0.12, 0.21 and 0.23 per electron mass.
The conduction bottom lies at k = (0.000, 0.000, 0.000) in the calculated cell's axes, and is 24% Au d, 22% Tl p, 18% Cl p, 12% Au s and 6% Cl s. Its inverse masses along x, y and z are 0.27, 0.26 and 0.36 per electron mass.
The relaxation and the bands in r²SCAN+rVV10 took 15521 s on 16 CPU cores (AMD EPYC).
In our DFT code, on that code's own k-mesh, r²SCAN without rVV10 gives a gap of 3.50 eV and the hybrid with 34.8% exact exchange 5.69 eV. That share is 1/ε∞, with ε∞ = 2.87 from r²SCAN's linear response for F1-1, since this one's own ε∞ wasn't calculated. Adding the shift gives 5.66 eV.

S86, an ordered state, has 54 atoms in the cell that was calculated.
Its relaxation, from the learned potential's structure, with the volume in Å³/atom, the pressure in GPa, the largest force in eV/Å and the energy in meV/atom above the last step's:
29.201 +0.20 0.285 +1.19
28.621 +0.55 0.284 +1.35
28.955 +0.06 0.038 0.00
Relaxed:
P1; a 11.602, b 12.448, c 12.934, α 63.8, β 70.9, γ 89.3
Cs 0.193 0.263 0.423
Cs 0.495 0.975 0.625
Cs 0.246 0.696 0.132
Cs 0.974 0.770 0.420
Cs 0.297 0.085 0.884
K 0.861 0.133 0.148
K 0.652 0.110 0.887
K 0.596 0.712 0.145
K 0.607 0.343 0.347
K 0.574 0.411 0.590
Rb 0.836 0.416 0.675
Rb 0.794 0.842 0.774
Rb 0.916 0.511 0.023
Rb 0.382 0.951 0.238
Rb 0.620 0.730 0.433
Rb 0.330 0.537 0.474
Tl 0.318 0.576 0.798
Tl 0.444 0.322 0.968
Tl 0.866 0.538 0.316
Tl 0.898 0.192 0.387
Tl 0.938 0.883 0.013
Au 0.125 0.908 0.694
Au 0.531 0.571 0.957
Au 0.144 0.241 0.150
Au 0.033 0.234 0.807
Au 0.592 0.237 0.143
Au 0.154 0.703 0.637
Cl 0.371 0.251 0.581
Cl 0.200 0.830 0.852
Cl 0.768 0.964 0.433
Cl 0.607 0.664 0.745
Cl 0.758 0.332 0.964
Cl 0.151 0.435 0.127
Cl 0.120 0.047 0.177
Cl 0.072 0.504 0.429
Cl 0.458 0.485 0.169
Cl 0.944 0.141 0.729
Cl 0.520 0.883 0.910
Cl 0.054 0.976 0.534
Cl 0.116 0.332 0.884
Cl 0.445 0.136 0.335
Cl 0.352 0.806 0.527
Cl 0.691 0.947 0.141
Cl 0.952 0.615 0.733
Cl 0.699 0.197 0.586
F 0.974 0.743 0.205
F 0.428 0.544 0.634
F 0.435 0.118 0.011
F 0.780 0.578 0.486
F 0.378 0.732 0.262
F 0.595 0.324 0.796
F 0.827 0.729 0.001
F 0.808 0.292 0.230
F 0.605 0.548 0.356
Cs has 6 to 8 Cl/F at 2.78–3.87 Å; K has 6 Cl/F at 2.46–3.56 Å; Rb has 5 to 7 Cl/F at 2.61–3.84 Å (uncounted ones from 3.73); Tl has 2 to 4 Cl/F at 2.30–3.42 Å (uncounted ones from 2.91); Au has 2 Cl at 2.28–2.30 Å.
By those neighbours, the Cs polyhedra share corners, edges and faces with one another and form a three-dimensional network; the K polyhedra share corners, edges and faces with one another and form sheets; the Rb polyhedra share corners and edges with one another and form sheets; the Tl polyhedra share corners with one another and form isolated groups; no two Au share an anion. All the bonds between cations and anions together form a three-dimensional network.

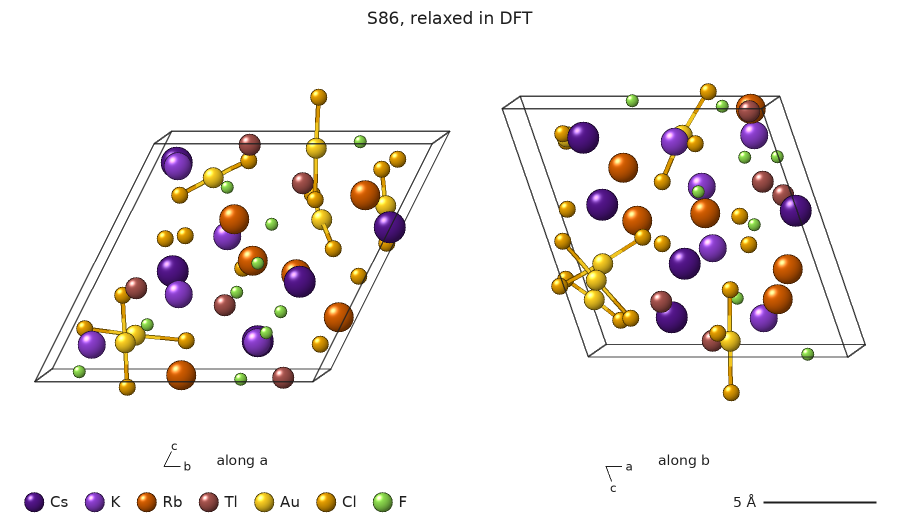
S86, relaxed in DFT, seen along a (left) and along b (right), with its conventional cell outlined. The bonds of Cs, K, Rb and Tl are left out.

Volume 28.95 Å³/atom. Energy +5.5 meV/atom above DFT's lowest, where the learned potential had +5.6 above its own lowest of these.
On the final k-mesh, 2×2×2, the largest force is 0.048 eV/Å.
The gap is 3.13 eV, and the smallest direct one 3.20 eV.
The valence top lies at k = (0.000, 0.000, 0.500) in the calculated cell's axes, and is 34% Tl s, 27% Au d, 17% Cl p, 15% F p and 4% Au s. Its inverse masses along x, y and z are 0.40, 0.35 and 0.48 per electron mass.
The conduction bottom lies at k = (0.500, 0.500, 0.500) in the calculated cell's axes, and is 35% Tl p, 23% Au d, 16% Cl p, 8% Au p and 5% Au s. Its inverse masses along x, y and z are -0.01, 0.16 and 0.26 per electron mass.
The relaxation and the bands in r²SCAN+rVV10 took 7479 s on 16 CPU cores (AMD EPYC).
In our DFT code, on that code's own k-mesh, r²SCAN without rVV10 gives a gap of 3.15 eV and the hybrid with 34.8% exact exchange 5.22 eV. That share is 1/ε∞, with ε∞ = 2.87 from r²SCAN's linear response for F1-1, since this one's own ε∞ wasn't calculated. Adding the shift gives 5.20 eV.
The density of states per eV and atom, smeared by 0.1 eV, against the energy in eV from the valence top. An orbital's share counts only what lies in the atoms' spheres. Energies with no states are left out. Columns: total, F p, Cl p, Cs p, Cs d, Au d, Tl s.
-7.6: 0.01 0.00 0.00 0.01 0.00 0.00 0.00
-7.4: 0.22 0.00 0.00 0.18 0.00 0.00 0.00
-7.2: 0.72 0.00 0.01 0.59 0.00 0.00 0.00
-7.0: 1.22 0.01 0.01 1.00 0.00 0.00 0.00
-6.8: 0.56 0.00 0.00 0.46 0.00 0.00 0.00
-6.6: 0.04 0.00 0.00 0.04 0.00 0.00 0.00
-5.8: 0.12 0.00 0.03 0.00 0.00 0.03 0.00
-5.6: 0.53 0.00 0.11 0.01 0.00 0.14 0.01
-5.4: 0.44 0.00 0.10 0.01 0.00 0.12 0.01
-5.2: 0.14 0.02 0.01 0.00 0.00 0.02 0.04
-5.0: 0.09 0.02 0.00 0.00 0.00 0.01 0.03
-4.8: 0.32 0.06 0.01 0.00 0.00 0.02 0.10
-4.6: 0.27 0.05 0.01 0.00 0.00 0.01 0.09
-4.4: 0.12 0.02 0.01 0.00 0.00 0.01 0.04
-4.2: 0.14 0.00 0.02 0.00 0.00 0.06 0.00
-4.0: 0.73 0.01 0.12 0.01 0.00 0.32 0.01
-3.8: 1.00 0.01 0.16 0.01 0.00 0.43 0.01
-3.6: 0.36 0.01 0.06 0.00 0.00 0.15 0.00
-3.4: 0.35 0.01 0.10 0.00 0.00 0.06 0.00
-3.2: 0.79 0.02 0.26 0.01 0.00 0.06 0.00
-3.0: 0.42 0.06 0.10 0.00 0.00 0.03 0.00
-2.8: 1.19 0.32 0.21 0.01 0.00 0.11 0.00
-2.6: 1.52 0.51 0.22 0.01 0.00 0.17 0.00
-2.4: 1.67 0.66 0.15 0.01 0.00 0.33 0.00
-2.2: 1.75 0.53 0.11 0.01 0.00 0.67 0.01
-2.0: 1.50 0.46 0.10 0.00 0.00 0.52 0.01
-1.8: 1.10 0.32 0.15 0.00 0.00 0.20 0.01
-1.6: 1.28 0.29 0.27 0.01 0.00 0.11 0.01
-1.4: 1.32 0.16 0.35 0.02 0.00 0.12 0.01
-1.2: 1.39 0.05 0.39 0.02 0.00 0.28 0.01
-1.0: 1.34 0.03 0.34 0.01 0.00 0.43 0.01
-0.8: 0.69 0.03 0.15 0.00 0.00 0.21 0.04
-0.6: 0.38 0.04 0.06 0.00 0.00 0.08 0.06
-0.4: 0.29 0.03 0.04 0.00 0.00 0.06 0.05
-0.2: 0.10 0.01 0.01 0.00 0.00 0.02 0.02
0.0: 0.12 0.01 0.01 0.00 0.00 0.02 0.03
0.2: 0.01 0.00 0.00 0.00 0.00 0.00 0.00
3.0: 0.04 0.00 0.00 0.00 0.00 0.00 0.00
3.2: 0.17 0.00 0.01 0.00 0.00 0.02 0.00
3.4: 0.14 0.00 0.01 0.00 0.00 0.02 0.00
3.6: 0.18 0.00 0.02 0.00 0.00 0.02 0.00
3.8: 0.29 0.00 0.03 0.00 0.00 0.03 0.00
4.0: 0.28 0.00 0.03 0.00 0.00 0.03 0.00
4.2: 0.24 0.00 0.01 0.00 0.00 0.01 0.00
4.4: 0.34 0.01 0.02 0.00 0.00 0.01 0.00
4.6: 0.33 0.01 0.02 0.00 0.00 0.01 0.00
4.8: 0.35 0.01 0.02 0.00 0.01 0.01 0.00
5.0: 0.39 0.01 0.02 0.00 0.01 0.01 0.01
5.2: 0.38 0.01 0.02 0.00 0.01 0.00 0.01
5.4: 0.33 0.01 0.01 0.00 0.01 0.00 0.00
5.6: 0.34 0.01 0.01 0.00 0.01 0.00 0.00
5.8: 0.38 0.01 0.01 0.00 0.02 0.00 0.00
6.0: 0.42 0.01 0.01 0.00 0.02 0.00 0.00
6.2: 0.46 0.01 0.01 0.00 0.03 0.00 0.00
6.4: 0.42 0.01 0.01 0.00 0.04 0.00 0.00
6.6: 0.50 0.01 0.01 0.00 0.04 0.00 0.00
6.8: 0.57 0.01 0.01 0.00 0.06 0.00 0.00
7.0: 0.61 0.01 0.02 0.00 0.06 0.01 0.00
7.2: 0.66 0.01 0.02 0.00 0.06 0.00 0.00
7.4: 0.64 0.01 0.02 0.00 0.07 0.00 0.00
7.6: 0.65 0.01 0.02 0.00 0.07 0.01 0.00
7.8: 0.69 0.01 0.02 0.00 0.07 0.01 0.00

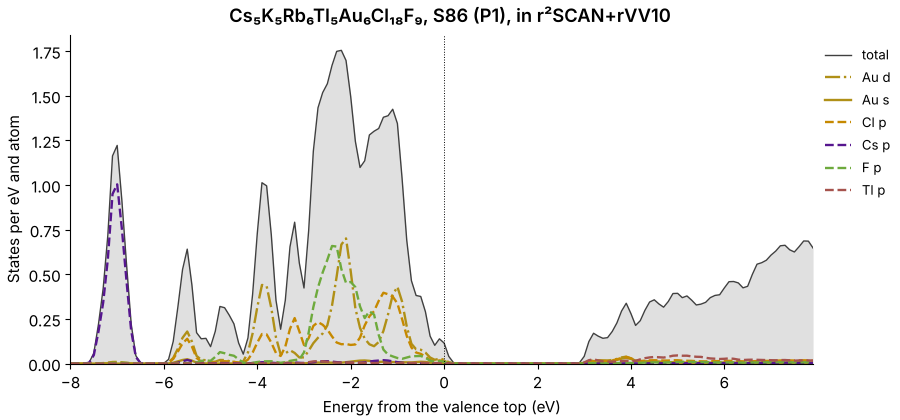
Density of states of S86, smeared by 0.1 eV. The gap on the k-mesh is 3.13 eV. The valence top has most weight on Tl s, and the conduction bottom on Tl p. No bands along a path were calculated for this cell of 54 atoms.

S9, an ordered state, has 54 atoms in the cell that was calculated.
Its relaxation, from the learned potential's structure, with the volume in Å³/atom, the pressure in GPa, the largest force in eV/Å and the energy in meV/atom above the last step's:
28.915 +0.21 0.260 +1.37
28.341 +0.51 0.262 +1.34
28.543 +0.04 0.040 0.00
Relaxed:
P1; a 11.853, b 12.537, c 12.627, α 62.7, β 69.3, γ 88.0
Cs 0.214 0.258 0.449
Cs 0.504 0.949 0.626
Cs 0.236 0.699 0.135
Cs 0.802 0.856 0.746
Cs 0.329 0.155 0.811
K 0.841 0.440 0.701
K 0.645 0.101 0.878
K 0.562 0.720 0.169
K 0.599 0.363 0.356
K 0.590 0.430 0.604
Rb 0.854 0.145 0.148
Rb 0.999 0.765 0.423
Rb 0.952 0.489 0.032
Rb 0.365 0.952 0.244
Rb 0.677 0.753 0.399
Rb 0.328 0.517 0.503
Tl 0.312 0.556 0.835
Tl 0.451 0.313 0.973
Tl 0.888 0.537 0.329
Tl 0.896 0.193 0.414
Tl 0.952 0.914 0.028
Au 0.151 0.921 0.661
Au 0.520 0.572 0.955
Au 0.147 0.215 0.154
Au 0.010 0.221 0.798
Au 0.586 0.253 0.158
Au 0.182 0.699 0.638
Cl 0.198 0.868 0.838
Cl 0.797 0.954 0.443
Cl 0.603 0.650 0.734
Cl 0.743 0.391 0.980
Cl 0.159 0.396 0.158
Cl 0.120 0.035 0.153
Cl 0.070 0.494 0.456
Cl 0.446 0.496 0.175
Cl 0.931 0.120 0.722
Cl 0.512 0.871 0.917
Cl 0.106 0.980 0.481
Cl 0.836 0.716 0.034
Cl 0.086 0.329 0.867
Cl 0.446 0.114 0.351
Cl 0.390 0.760 0.535
Cl 0.681 0.962 0.133
Cl 0.976 0.632 0.729
Cl 0.658 0.190 0.598
F 0.387 0.298 0.538
F 0.968 0.749 0.228
F 0.382 0.419 0.758
F 0.431 0.118 0.998
F 0.796 0.578 0.505
F 0.339 0.726 0.288
F 0.631 0.323 0.807
F 0.811 0.296 0.255
F 0.589 0.564 0.380
Cs has 7 Cl/F at 2.77–3.80 Å; K has 5 or 6 Cl/F at 2.50–3.24 Å; Rb has 6 or 7 Cl/F at 2.63–3.59 Å (uncounted ones from 3.37); Tl has 2 to 4 Cl/F at 2.33–3.39 Å (uncounted ones from 2.83); Au has 2 Cl at 2.27–2.31 Å.
By those neighbours, the Cs polyhedra share corners, edges and faces with one another and form sheets; the K polyhedra share corners and edges with one another and form chains; the Rb polyhedra share corners, edges and faces with one another and form sheets; the Tl polyhedra share corners with one another and form isolated groups; no two Au share an anion. All the bonds between cations and anions together form a three-dimensional network.

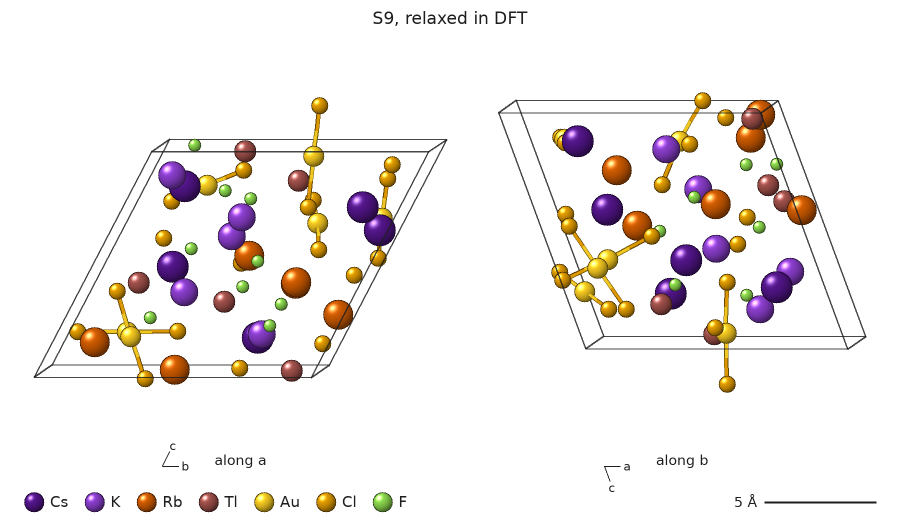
S9, relaxed in DFT, seen along a (left) and along b (right), with its conventional cell outlined. The bonds of Cs, K, Rb and Tl are left out.

Volume 28.54 Å³/atom. Energy +1.5 meV/atom above DFT's lowest, where the learned potential had +2.3 above its own lowest of these.
On the final k-mesh, 2×2×3, the largest force is 0.039 eV/Å.
The gap is 3.10 eV, and the smallest direct one 3.11 eV.
The valence top lies at k = (0.000, 0.000, 0.333) in the calculated cell's axes, and is 31% Tl s, 30% Au d, 22% F p, 10% Cl p and 3% Au s. Its inverse masses along x, y and z are 0.06, 0.55 and 0.02 per electron mass.
The conduction bottom lies at k = (0.000, 0.500, 0.333) in the calculated cell's axes, and is 27% Au d, 22% Tl p, 21% Cl p, 9% Au s and 6% Au p. Its inverse masses along x, y and z are 0.13, 0.10 and 0.06 per electron mass.
The relaxation and the bands in r²SCAN+rVV10 took 13516 s on 16 CPU cores (Intel(R) Xeon(R) Processor).
In our DFT code, on that code's own k-mesh, r²SCAN without rVV10 gives a gap of 3.12 eV and the hybrid with 34.8% exact exchange 5.35 eV. That share is 1/ε∞, with ε∞ = 2.87 from r²SCAN's linear response for F1-1, since this one's own ε∞ wasn't calculated. Adding the shift gives 5.33 eV.
The density of states per eV and atom, smeared by 0.1 eV, against the energy in eV from the valence top. An orbital's share counts only what lies in the atoms' spheres. Energies with no states are left out. Columns: total, F p, Cl p, Cs p, Cs d, Au d, Tl s, Tl p.
-7.4: 0.20 0.00 0.00 0.16 0.00 0.00 0.00 0.00
-7.2: 0.58 0.00 0.00 0.47 0.00 0.00 0.00 0.00
-7.0: 0.91 0.00 0.01 0.74 0.00 0.00 0.00 0.00
-6.8: 0.89 0.01 0.01 0.73 0.00 0.00 0.00 0.00
-6.6: 0.19 0.00 0.00 0.16 0.00 0.00 0.00 0.00
-6.0: 0.01 0.00 0.00 0.00 0.00 0.00 0.00 0.00
-5.8: 0.23 0.00 0.05 0.00 0.00 0.06 0.00 0.00
-5.6: 0.44 0.00 0.09 0.01 0.00 0.12 0.01 0.00
-5.4: 0.45 0.01 0.09 0.01 0.00 0.11 0.03 0.00
-5.2: 0.18 0.01 0.02 0.00 0.00 0.04 0.03 0.00
-5.0: 0.14 0.03 0.01 0.00 0.00 0.00 0.04 0.00
-4.8: 0.21 0.04 0.01 0.00 0.00 0.01 0.06 0.00
-4.6: 0.25 0.04 0.01 0.00 0.00 0.02 0.08 0.00
-4.4: 0.14 0.02 0.01 0.00 0.00 0.01 0.04 0.00
-4.2: 0.21 0.00 0.03 0.00 0.00 0.09 0.00 0.00
-4.0: 0.70 0.01 0.11 0.01 0.00 0.31 0.01 0.00
-3.8: 0.85 0.01 0.14 0.01 0.00 0.37 0.01 0.00
-3.6: 0.51 0.01 0.10 0.00 0.00 0.19 0.00 0.00
-3.4: 0.45 0.01 0.12 0.00 0.00 0.08 0.00 0.00
-3.2: 0.64 0.02 0.19 0.00 0.00 0.06 0.00 0.00
-3.0: 0.58 0.10 0.14 0.00 0.00 0.05 0.00 0.00
-2.8: 1.21 0.36 0.21 0.01 0.00 0.09 0.00 0.01
-2.6: 1.32 0.38 0.21 0.01 0.00 0.19 0.00 0.01
-2.4: 1.58 0.43 0.17 0.01 0.00 0.46 0.00 0.01
-2.2: 1.44 0.39 0.10 0.01 0.00 0.56 0.01 0.01
-2.0: 1.46 0.40 0.12 0.01 0.00 0.49 0.01 0.01
-1.8: 1.19 0.40 0.16 0.00 0.00 0.17 0.01 0.00
-1.6: 1.40 0.30 0.31 0.01 0.00 0.12 0.01 0.00
-1.4: 1.67 0.46 0.32 0.02 0.00 0.16 0.01 0.00
-1.2: 1.31 0.16 0.31 0.01 0.00 0.26 0.01 0.00
-1.0: 1.22 0.04 0.31 0.01 0.00 0.36 0.01 0.00
-0.8: 0.79 0.03 0.18 0.00 0.00 0.23 0.03 0.00
-0.6: 0.43 0.02 0.08 0.00 0.00 0.10 0.05 0.00
-0.4: 0.27 0.02 0.05 0.00 0.00 0.05 0.05 0.00
-0.2: 0.06 0.01 0.01 0.00 0.00 0.01 0.01 0.00
0.0: 0.13 0.02 0.01 0.00 0.00 0.03 0.03 0.00
0.2: 0.01 0.00 0.00 0.00 0.00 0.00 0.00 0.00
3.0: 0.08 0.00 0.01 0.00 0.00 0.01 0.00 0.01
3.2: 0.11 0.00 0.01 0.00 0.00 0.01 0.00 0.01
3.4: 0.16 0.00 0.02 0.00 0.00 0.02 0.00 0.01
3.6: 0.23 0.00 0.02 0.00 0.00 0.03 0.00 0.01
3.8: 0.26 0.00 0.03 0.00 0.00 0.03 0.00 0.01
4.0: 0.21 0.00 0.02 0.00 0.00 0.02 0.00 0.01
4.2: 0.24 0.00 0.02 0.00 0.00 0.01 0.00 0.03
4.4: 0.40 0.01 0.02 0.00 0.00 0.01 0.00 0.05
4.6: 0.50 0.01 0.03 0.00 0.01 0.01 0.00 0.06
4.8: 0.39 0.01 0.02 0.00 0.01 0.01 0.00 0.05
5.0: 0.35 0.01 0.02 0.00 0.01 0.01 0.00 0.04
5.2: 0.28 0.01 0.01 0.00 0.01 0.00 0.00 0.03
5.4: 0.44 0.01 0.02 0.00 0.01 0.00 0.01 0.05
5.6: 0.35 0.01 0.02 0.00 0.01 0.00 0.01 0.04
5.8: 0.28 0.01 0.01 0.00 0.01 0.00 0.00 0.03
6.0: 0.32 0.00 0.01 0.00 0.02 0.00 0.00 0.02
6.2: 0.34 0.00 0.01 0.00 0.03 0.00 0.00 0.01
6.4: 0.38 0.00 0.01 0.00 0.04 0.00 0.00 0.02
6.6: 0.42 0.01 0.01 0.00 0.04 0.00 0.00 0.02
6.8: 0.54 0.01 0.01 0.00 0.05 0.00 0.00 0.02
7.0: 0.62 0.01 0.02 0.00 0.05 0.01 0.00 0.02
7.2: 0.56 0.01 0.01 0.00 0.05 0.00 0.00 0.02
7.4: 0.71 0.01 0.02 0.00 0.07 0.01 0.00 0.02
7.6: 0.75 0.01 0.02 0.00 0.08 0.01 0.00 0.02
7.8: 0.74 0.01 0.02 0.00 0.08 0.01 0.00 0.02

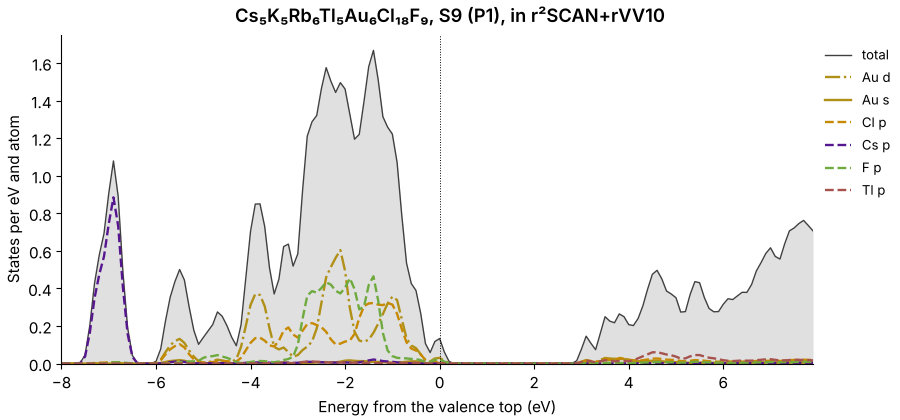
Density of states of S9, smeared by 0.1 eV. The gap on the k-mesh is 3.10 eV. The valence top has most weight on Tl s, and the conduction bottom on Au d. No bands along a path were calculated for this cell of 54 atoms.

S97, an ordered state of polymorph S82, has 54 atoms in the cell that was calculated.
Relaxed:
P1; a 11.066, b 12.003, c 12.878, α 111.5, β 95.3, γ 91.3
Cs 0.558 0.359 0.109
Cs 0.393 0.637 0.312
Cs 0.205 0.529 0.736
Cs 0.955 0.932 0.251
Cs 0.319 0.053 0.103
K 0.443 0.138 0.681
K 0.782 0.640 0.180
K 0.569 0.651 0.952
K 0.850 0.813 0.499
K 0.203 0.893 0.469
Rb 0.204 0.913 0.784
Rb 0.739 0.091 0.490
Rb 0.998 0.389 0.131
Rb 0.773 0.322 0.833
Rb 0.859 0.670 0.853
Rb 0.535 0.824 0.699
Tl 0.057 0.163 0.664
Tl 0.565 0.425 0.617
Tl 0.065 0.523 0.458
Tl 0.572 0.865 0.221
Tl 0.700 0.972 0.018
Au 0.265 0.306 0.388
Au 0.762 0.226 0.296
Au 0.271 0.297 0.901
Au 0.789 0.463 0.495
Au 0.149 0.680 0.078
Au 0.893 0.978 0.858
Cl 0.016 0.930 0.988
Cl 0.487 0.079 0.898
Cl 0.776 0.020 0.722
Cl 0.123 0.186 0.938
Cl 0.966 0.228 0.281
Cl 0.273 0.355 0.233
Cl 0.559 0.213 0.314
Cl 0.425 0.399 0.860
Cl 0.893 0.379 0.610
Cl 0.288 0.682 0.563
Cl 0.693 0.561 0.389
Cl 0.032 0.669 0.321
Cl 0.250 0.844 0.215
Cl 0.044 0.513 0.948
Cl 0.353 0.778 0.915
Cl 0.985 0.714 0.658
Cl 0.498 0.915 0.482
Cl 0.258 0.244 0.536
F 0.228 0.048 0.662
F 0.752 0.854 0.334
F 0.778 0.420 0.056
F 0.618 0.247 0.639
F 0.553 0.645 0.155
F 0.675 0.507 0.798
F 0.750 0.796 0.084
F 0.988 0.992 0.498
F 0.665 0.796 0.862
Cs has 6 or 7 Cl/F at 2.74–3.78 Å; K has 6 Cl/F at 2.47–3.38 Å; Rb has 5 to 7 Cl/F at 2.57–3.59 Å (uncounted ones from 3.16); Tl has 2 to 5 Cl/F at 2.32–3.45 Å (uncounted ones from 3.52); Au has 2 Cl at 2.28–2.31 Å.
By those neighbours, the Cs polyhedra share corners, edges and faces with one another and form sheets; the K polyhedra share corners, edges and faces with one another and form chains; the Rb polyhedra share corners, edges and faces with one another and form sheets; the Tl polyhedra share corners with one another and form isolated groups; no two Au share an anion. All the bonds between cations and anions together form a three-dimensional network.
Volume 29.28 Å³/atom. Energy +7.0 meV/atom above DFT's lowest, where the learned potential had +5.9 above its own lowest of these.
On the final k-mesh, 2×2×2, the largest force is 0.080 eV/Å.
The gap is 3.52 eV, and the smallest direct one 3.55 eV.
The valence top lies at k = (0.000, 0.500, 0.000) in the calculated cell's axes, and is 33% Au d, 28% Tl s, 20% Cl p, 10% F p and 6% Au s. Its inverse masses along x, y and z are 0.16, 0.25 and 0.27 per electron mass.
The conduction bottom lies at k = (0.000, 0.000, 0.000) in the calculated cell's axes, and is 25% Au d, 19% Cl p, 19% Tl p, 12% Au s and 7% Cl s. Its inverse masses along x, y and z are 0.26, 0.28 and 0.40 per electron mass.
The relaxation and the bands in r²SCAN+rVV10 took 17915 s on 16 CPU cores (AMD EPYC).
In our DFT code, on that code's own k-mesh, r²SCAN without rVV10 gives a gap of 3.56 eV and the hybrid with 34.8% exact exchange 5.74 eV. That share is 1/ε∞, with ε∞ = 2.87 from r²SCAN's linear response for F1-1, since this one's own ε∞ wasn't calculated. Adding the shift gives 5.71 eV.
